# The electronic structure of LiInAgAuI6, state by state (part 2 of 2)

The nominal charges in LiInAgAuI6 are Li +1, In +3, Ag +1, Au +1 and I -1. A search with a learned interatomic potential found its low states, of which a few were chosen to stand for the rest. The states were relaxed in DFT (VASP 6.6.1, r²SCAN+rVV10, PAW, a cutoff of 600 eV, no spin-orbit coupling and no U), keeping their symmetry. They were picked by the potential's energies, as the lowest states of the close polymorphs and of some unlike ones, with samples of the orderings, so some low states are left out. The relaxations used a coarser k-mesh than the final energies and bands. A structure is given by its space group, its conventional cell in Å and degrees, and one atom of each site, with its Wyckoff position and fractional coordinates. Wave vectors and meshes refer to the primitive cell that was calculated, which isn't always the one printed. An atom's neighbours are those within 1.2 times the distance of its nearest, with each distance scaled by the two atoms' covalent radii, and any within the sum of those radii.

F3-1, one ordering of polymorph F3, has 40 atoms in the cell that was calculated.
Its relaxation, from the learned potential's structure, with the volume in Å³/atom, the pressure in GPa, the largest force in eV/Å and the energy in meV/atom above the last step's:
36.161 +0.73 0.238 +2.94
36.889 +0.47 0.242 +2.18
36.951 +0.12 0.048 +0.21
37.071 -0.04 0.041 +0.06
37.166 -0.04 0.020 0.00
Relaxed:
P1; a 5.976, b 7.704, c 34.886, α 93.2, β 90.3, γ 112.0
Li 0.473 0.884 0.042
Li 0.152 0.224 0.377
Li 0.692 0.405 0.792
Li 0.629 0.222 0.881
In 0.571 0.057 0.460
In 0.894 0.717 0.123
In 0.050 0.049 0.961
In 0.273 0.581 0.711
Ag 0.340 0.538 0.209
Ag 0.151 0.407 0.287
Ag 0.012 0.877 0.546
Ag 0.831 0.760 0.625
Au 0.742 0.476 0.250
Au 0.690 0.322 0.329
Au 0.420 0.818 0.585
Au 0.161 0.314 0.836
I 0.374 0.189 0.022
I 0.267 0.081 0.308
I 0.886 0.228 0.217
I 0.466 0.359 0.440
I 0.167 0.754 0.477
I 0.198 0.848 0.186
I 0.602 0.738 0.277
I 0.073 0.580 0.061
I 0.748 0.924 0.397
I 0.789 0.020 0.104
I 0.082 0.553 0.363
I 0.489 0.414 0.139
I 0.879 0.189 0.523
I 0.746 0.078 0.812
I 0.370 0.275 0.730
I 0.956 0.356 0.942
I 0.651 0.748 0.980
I 0.677 0.883 0.694
I 0.091 0.712 0.773
I 0.563 0.562 0.556
I 0.230 0.915 0.899
I 0.280 0.075 0.615
I 0.576 0.550 0.860
I 0.964 0.449 0.648
Li has 4 I at 2.75–2.80 Å; In has 4 I at 2.74–2.75 Å; Ag has 4 I at 2.83–2.97 Å; Au has 2 I at 2.57–2.60 Å.
By those neighbours, the Li polyhedra share edges with one another and form isolated groups; no two In share an anion; the Ag polyhedra share edges with one another and form isolated groups; no two Au share an anion. All the bonds between cations and anions together form sheets.

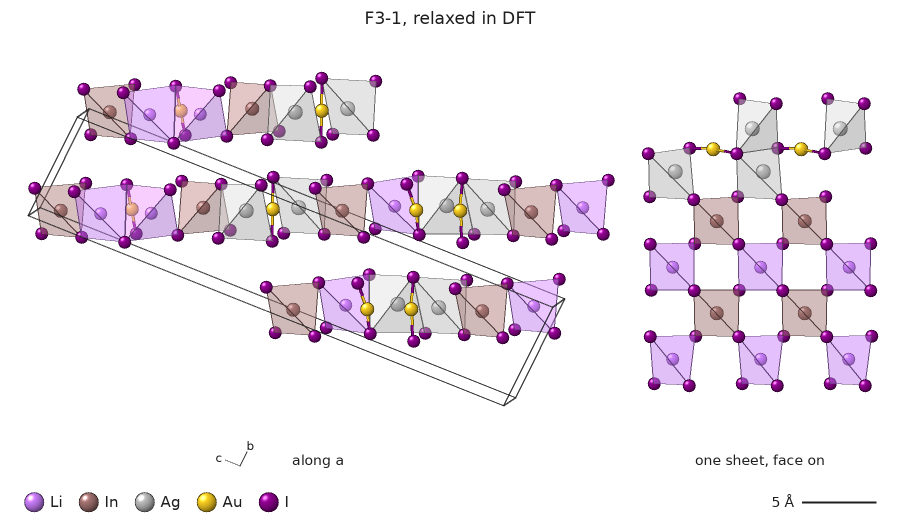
F3-1, relaxed in DFT, seen along a (left) and as one sheet, face on (right), with its conventional cell outlined. Polyhedra are drawn round Li, In and Ag.

Volume 37.17 Å³/atom. Energy +3.2 meV/atom above DFT's lowest, where the learned potential had +2.1 above its own lowest of these.
On the final k-mesh, 4×3×1, the largest force is 0.028 eV/Å.
The gap is 2.10 eV, and the smallest direct one 2.25 eV.
The valence top lies at k = (0.500, 0.000, 0.000) in the calculated cell's axes, and is 54% I p, 22% Ag d, 20% Au d and 3% Au s. Its inverse masses along x, y and z are 0.73, 0.62 and -0.02 per electron mass.
The conduction bottom lies at k = (0.000, 0.000, 0.000) in the calculated cell's axes, and is 45% In s, 37% I p and 11% I s. Its inverse masses along x, y and z are 1.88, 1.23 and 1.60 per electron mass.
The relaxation and the bands in r²SCAN+rVV10 took 421.62 CPU core-hours.
In our DFT code, on that code's own k-mesh, r²SCAN without rVV10 gives a gap of 2.20 eV and the hybrid with 23.2% exact exchange 3.63 eV. That share is 1/ε∞, with ε∞ = 4.31 from r²SCAN's linear response for a separately relaxed structure of the compound. Adding the shift gives 3.54 eV.
The density of states per eV and atom, smeared by 0.1 eV, against the energy in eV from the valence top. An orbital's share counts only what lies in the atoms' spheres. Energies with no states are left out. Columns: total, Ag d, In s, In p, I p, I d, Au d.
-5.6: 0.10 0.00 0.04 0.00 0.02 0.00 0.00
-5.4: 0.73 0.01 0.27 0.00 0.17 0.00 0.00
-5.2: 0.39 0.01 0.07 0.00 0.09 0.00 0.05
-5.0: 0.43 0.02 0.00 0.00 0.11 0.00 0.11
-4.8: 0.27 0.00 0.00 0.00 0.07 0.00 0.09
-4.6: 0.10 0.00 0.00 0.00 0.02 0.00 0.03
-4.4: 0.35 0.06 0.00 0.00 0.06 0.00 0.11
-4.2: 0.42 0.09 0.00 0.00 0.07 0.00 0.11
-4.0: 0.78 0.24 0.00 0.00 0.12 0.00 0.15
-3.8: 0.94 0.32 0.00 0.01 0.14 0.00 0.19
-3.6: 1.14 0.36 0.00 0.01 0.19 0.00 0.21
-3.4: 1.33 0.45 0.00 0.01 0.22 0.00 0.23
-3.2: 1.57 0.59 0.00 0.03 0.28 0.00 0.17
-3.0: 1.36 0.42 0.00 0.03 0.30 0.00 0.12
-2.8: 1.26 0.24 0.00 0.04 0.33 0.00 0.17
-2.6: 1.62 0.27 0.00 0.04 0.40 0.00 0.32
-2.4: 1.76 0.24 0.00 0.03 0.41 0.00 0.49
-2.2: 1.71 0.15 0.00 0.02 0.39 0.00 0.59
-2.0: 1.42 0.11 0.00 0.02 0.46 0.00 0.29
-1.8: 1.38 0.09 0.00 0.01 0.55 0.00 0.13
-1.6: 1.33 0.08 0.00 0.01 0.57 0.00 0.10
-1.4: 1.18 0.06 0.00 0.01 0.53 0.00 0.08
-1.2: 1.34 0.07 0.00 0.00 0.60 0.00 0.10
-1.0: 1.40 0.08 0.00 0.00 0.64 0.00 0.11
-0.8: 1.38 0.08 0.00 0.00 0.64 0.00 0.12
-0.6: 1.12 0.08 0.00 0.00 0.51 0.00 0.11
-0.4: 0.60 0.08 0.00 0.00 0.25 0.00 0.08
-0.2: 0.47 0.07 0.00 0.00 0.19 0.00 0.06
0.0: 0.11 0.02 0.00 0.00 0.04 0.00 0.01
2.0: 0.01 0.00 0.00 0.00 0.00 0.00 0.00
2.2: 0.19 0.00 0.07 0.00 0.06 0.00 0.00
2.4: 0.58 0.00 0.21 0.00 0.18 0.01 0.00
2.6: 0.22 0.00 0.08 0.00 0.07 0.00 0.00
2.8: 0.05 0.00 0.00 0.00 0.01 0.00 0.00
3.0: 0.16 0.00 0.00 0.00 0.04 0.00 0.01
3.2: 0.13 0.00 0.00 0.00 0.03 0.00 0.01
3.4: 0.42 0.01 0.00 0.00 0.08 0.01 0.02
3.6: 0.37 0.01 0.00 0.00 0.07 0.01 0.02
3.8: 0.31 0.00 0.00 0.00 0.05 0.01 0.02
4.0: 0.20 0.00 0.00 0.01 0.03 0.01 0.01
4.2: 0.32 0.00 0.00 0.02 0.03 0.02 0.00
4.4: 0.49 0.00 0.00 0.04 0.05 0.03 0.00
4.6: 0.68 0.00 0.00 0.07 0.06 0.04 0.00
4.8: 0.85 0.00 0.00 0.11 0.08 0.05 0.00
5.0: 0.80 0.00 0.00 0.10 0.08 0.04 0.00
5.2: 0.75 0.00 0.00 0.08 0.08 0.04 0.00
5.4: 0.63 0.00 0.00 0.05 0.06 0.04 0.00
5.6: 0.41 0.00 0.00 0.03 0.04 0.03 0.00
5.8: 0.28 0.00 0.00 0.01 0.02 0.02 0.00
6.0: 0.33 0.00 0.00 0.01 0.02 0.02 0.00
6.2: 0.47 0.00 0.00 0.01 0.03 0.03 0.00
6.4: 0.64 0.00 0.00 0.02 0.04 0.05 0.00
6.6: 0.78 0.00 0.00 0.03 0.04 0.07 0.01

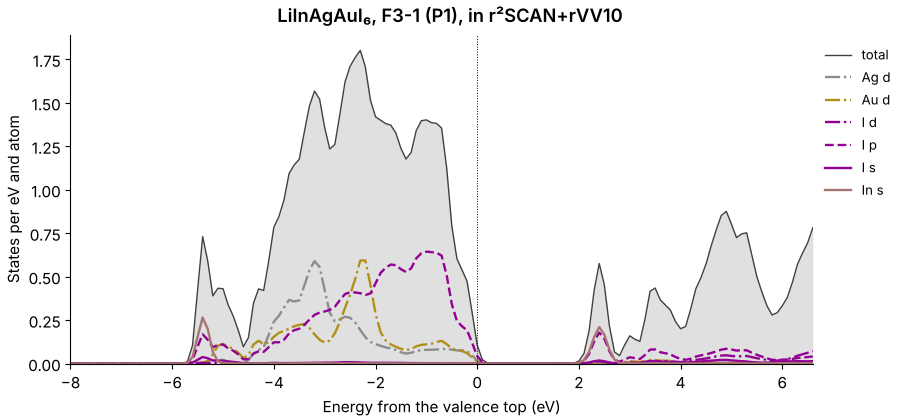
Density of states of F3-1, smeared by 0.1 eV. The gap on the k-mesh is 2.10 eV. The valence top has most weight on I p, and the conduction bottom on In s. No bands along a path were calculated for this cell of 40 atoms.

F3-196, an ordering of polymorph F3, has 40 atoms in the cell that was calculated.
Relaxed:
P1; a 6.207, b 7.699, c 34.129, α 93.3, β 90.2, γ 113.4
Li 0.431 0.775 0.120
Li 0.757 0.435 0.795
Li 0.059 0.092 0.460
Li 0.137 0.280 0.371
In 0.483 0.922 0.542
In 0.172 0.269 0.877
In 0.009 0.937 0.039
In 0.718 0.452 0.290
Ag 0.587 0.100 0.958
Ag 0.940 0.742 0.632
Ag 0.297 0.628 0.206
Ag 0.883 0.685 0.177
Au 0.697 0.589 0.703
Au 0.277 0.525 0.747
Au 0.346 0.697 0.668
Au 0.598 0.186 0.415
I 0.176 0.790 0.977
I 0.213 0.957 0.697
I 0.684 0.757 0.777
I 0.073 0.625 0.558
I 0.393 0.227 0.521
I 0.348 0.134 0.814
I 0.861 0.292 0.724
I 0.488 0.415 0.939
I 0.793 0.054 0.604
I 0.775 0.961 0.894
I 0.471 0.441 0.632
I 0.075 0.572 0.858
I 0.656 0.787 0.478
I 0.703 0.946 0.188
I 0.110 0.761 0.271
I 0.614 0.634 0.058
I 0.919 0.244 0.021
I 0.815 0.149 0.309
I 0.418 0.318 0.226
I 0.010 0.419 0.439
I 0.325 0.074 0.102
I 0.186 0.954 0.391
I 0.040 0.456 0.136
I 0.534 0.589 0.352
Li has 4 I at 2.74–2.79 Å; In has 4 I at 2.73–2.76 Å; Ag has 2 or 4 I at 2.67–3.07 Å; Au has 2 or 3 I at 2.57–2.97 Å.
By those neighbours, the Li polyhedra share edges with one another and form isolated groups; no two In share an anion; the Ag polyhedra share corners with one another and form isolated groups and chains; the Au polyhedra share corners with one another and form isolated groups and chains. All the bonds between cations and anions together form sheets.
Volume 37.34 Å³/atom. Energy +16.8 meV/atom above DFT's lowest, where the learned potential had +13.4 above its own lowest of these.
On the final k-mesh, 4×4×1, the largest force is 0.037 eV/Å.
The gap is 1.84 eV, and the smallest direct one 2.01 eV.
The valence top lies at k = (0.500, 0.000, 0.000) in the calculated cell's axes, and is 50% I p, 39% Au d and 7% Ag d. Its inverse masses along x, y and z are 0.95, 0.69 and 0.00 per electron mass.
The conduction bottom lies at k = (0.000, 0.000, 0.000) in the calculated cell's axes, and is 44% In s, 37% I p and 12% I s. Its inverse masses along x, y and z are 1.81, 1.41 and 1.73 per electron mass.
The relaxation and the bands in r²SCAN+rVV10 took 16696 s on 60 CPU cores (AMD EPYC).
In our DFT code, on that code's own k-mesh, r²SCAN without rVV10 gives a gap of 1.94 eV and the hybrid with 23.2% exact exchange 3.34 eV. That share is 1/ε∞, with ε∞ = 4.31 from r²SCAN's linear response for a separately relaxed structure of the compound. Adding the shift gives 3.24 eV.

F3-32, an ordering of polymorph F3, has 40 atoms in the cell that was calculated.
Relaxed:
P1; a 5.947, b 7.741, c 34.881, α 86.6, β 89.9, γ 67.4
Li 0.423 0.085 0.042
Li 0.068 0.797 0.378
Li 0.253 0.423 0.203
Li 0.187 0.608 0.291
In 0.481 0.968 0.460
In 0.839 0.253 0.122
In 0.006 0.916 0.961
In 0.308 0.442 0.711
Ag 0.747 0.620 0.797
Ag 0.567 0.736 0.875
Ag 0.862 0.145 0.546
Ag 0.927 0.263 0.624
Au 0.723 0.521 0.253
Au 0.636 0.696 0.329
Au 0.393 0.204 0.585
Au 0.156 0.679 0.836
I 0.824 0.780 0.023
I 0.813 0.943 0.309
I 0.314 0.746 0.222
I 0.881 0.665 0.440
I 0.586 0.271 0.477
I 0.660 0.119 0.185
I 0.147 0.275 0.272
I 0.516 0.391 0.061
I 0.169 0.101 0.397
I 0.242 0.950 0.104
I 0.451 0.472 0.360
I 0.931 0.558 0.141
I 0.305 0.835 0.523
I 0.294 0.937 0.807
I 0.898 0.745 0.728
I 0.413 0.611 0.945
I 0.107 0.219 0.980
I 0.201 0.138 0.694
I 0.613 0.311 0.774
I 0.999 0.462 0.556
I 0.699 0.047 0.898
I 0.788 0.947 0.614
I 0.019 0.420 0.865
I 0.483 0.572 0.647
Li has 4 I at 2.74–2.80 Å; In has 4 I at 2.74–2.75 Å; Ag has 4 I at 2.83–2.96 Å; Au has 2 I at 2.57–2.59 Å.
By those neighbours, the Li polyhedra share edges with one another and form isolated groups; no two In share an anion; the Ag polyhedra share edges with one another and form isolated groups; no two Au share an anion. All the bonds between cations and anions together form sheets.
Volume 36.99 Å³/atom. Energy +5.0 meV/atom above DFT's lowest, where the learned potential had +3.3 above its own lowest of these.
On the final k-mesh, 4×3×1, the largest force is 0.032 eV/Å.
The gap is 2.11 eV, and the smallest direct one 2.26 eV.
The valence top lies at k = (0.500, 0.000, 0.000) in the calculated cell's axes, and is 60% I p, 24% Ag d and 14% Au d. Its inverse masses along x, y and z are 0.67, 1.04 and -0.02 per electron mass.
The conduction bottom lies at k = (0.000, 0.000, 0.000) in the calculated cell's axes, and is 45% In s, 37% I p and 11% I s. Its inverse masses along x, y and z are 1.97, 1.38 and 1.18 per electron mass.
The relaxation and the bands in r²SCAN+rVV10 took 8920 s on 60 CPU cores (Intel(R) Xeon(R) Processor), not counting earlier runs of it.
In our DFT code, on that code's own k-mesh, r²SCAN without rVV10 gives a gap of 2.18 eV and the hybrid with 23.2% exact exchange 3.63 eV. That share is 1/ε∞, with ε∞ = 4.31 from r²SCAN's linear response for a separately relaxed structure of the compound. Adding the shift gives 3.55 eV.

F3-54, an ordering of polymorph F3, has 40 atoms in the cell that was calculated.
Relaxed:
P1; a 6.065, b 7.721, c 34.843, α 93.6, β 90.1, γ 112.9
Li 0.698 0.414 0.792
Li 0.634 0.232 0.880
Li 0.307 0.565 0.203
Li 0.177 0.378 0.292
In 0.577 0.044 0.460
In 0.889 0.731 0.122
In 0.051 0.061 0.961
In 0.278 0.585 0.710
Ag 0.467 0.896 0.042
Ag 0.189 0.217 0.377
Ag 0.022 0.869 0.546
Ag 0.832 0.759 0.625
Au 0.738 0.463 0.253
Au 0.638 0.293 0.331
Au 0.426 0.815 0.586
Au 0.166 0.323 0.836
I 0.369 0.209 0.022
I 0.234 0.041 0.305
I 0.923 0.242 0.222
I 0.479 0.352 0.444
I 0.166 0.744 0.476
I 0.207 0.868 0.184
I 0.560 0.707 0.273
I 0.057 0.584 0.061
I 0.741 0.912 0.397
I 0.798 0.038 0.104
I 0.048 0.522 0.360
I 0.492 0.429 0.142
I 0.883 0.177 0.523
I 0.750 0.088 0.812
I 0.374 0.282 0.730
I 0.958 0.366 0.942
I 0.656 0.755 0.979
I 0.684 0.887 0.694
I 0.099 0.720 0.773
I 0.566 0.559 0.557
I 0.234 0.926 0.899
I 0.286 0.070 0.615
I 0.582 0.558 0.860
I 0.969 0.450 0.648
Li has 4 I at 2.76–2.82 Å; In has 4 I at 2.74–2.76 Å; Ag has 4 I at 2.79–2.97 Å; Au has 2 I at 2.57–2.59 Å.
By those neighbours, the Li polyhedra share edges with one another and form isolated groups; no two In share an anion; the Ag polyhedra share edges with one another and form isolated groups; no two Au share an anion. All the bonds between cations and anions together form sheets.
Volume 37.49 Å³/atom. Energy +6.9 meV/atom above DFT's lowest, where the learned potential had +4.1 above its own lowest of these.
On the final k-mesh, 4×4×1, the largest force is 0.017 eV/Å.
The gap is 2.17 eV, and the smallest direct one 2.33 eV.
The valence top lies at k = (0.500, 0.500, 0.000) in the calculated cell's axes, and is 59% I p, 23% Ag d and 16% Au d. Its inverse masses along x, y and z are 0.61, 1.17 and 0.00 per electron mass.
The conduction bottom lies at k = (0.000, 0.000, 0.000) in the calculated cell's axes, and is 44% In s, 36% I p and 12% I s. Its inverse masses along x, y and z are 1.89, 1.51 and 1.77 per electron mass.
The relaxation and the bands in r²SCAN+rVV10 took 20543 s on 60 CPU cores (Intel(R) Xeon(R) Processor), not counting earlier runs of it.
In our DFT code, on that code's own k-mesh, r²SCAN without rVV10 gives a gap of 2.26 eV and the hybrid with 23.2% exact exchange 3.72 eV. That share is 1/ε∞, with ε∞ = 4.31 from r²SCAN's linear response for a separately relaxed structure of the compound. Adding the shift gives 3.62 eV.

S101, an ordered state, has 20 atoms in the cell that was calculated.
Relaxed:
P-1; a 5.910, b 7.725, c 17.811, α 83.3, β 81.0, γ 68.5
Li 2i 0.926 0.092 0.088
In 2i 0.734 0.735 0.750
Ag 2i 0.373 0.558 0.578
Au 1d 0.500 0.000 0.000
Au 1g 0.000 0.500 0.500
I 2i 0.484 0.868 0.625
I 2i 0.892 0.764 0.049
I 2i 0.186 0.961 0.211
I 2i 0.153 0.434 0.716
I 2i 0.509 0.396 0.126
I 2i 0.830 0.243 0.558
Li has 4 I at 2.76–2.79 Å; In has 4 I at 2.74–2.75 Å; Ag has 4 I at 2.83–2.94 Å; Au has 2 I at 2.57–2.58 Å.
By those neighbours, the Li polyhedra share edges with one another and form isolated groups; no two In share an anion; the Ag polyhedra share edges with one another and form isolated groups; no two Au share an anion. All the bonds between cations and anions together form sheets.
Volume 37.30 Å³/atom. Energy +6.5 meV/atom above DFT's lowest, where the learned potential had +4.2 above its own lowest of these.
On the final k-mesh, 4×3×2, the largest force is 0.018 eV/Å.
The gap is 2.20 eV, and the smallest direct one 2.39 eV.
The valence top lies at T, and is 56% I p, 26% Ag d and 14% Au d. Its inverse masses along x, y and z are 0.51, 1.32 and 0.34 per electron mass.
The conduction bottom lies at Γ, and is 45% In s, 37% I p and 11% I s. Its inverse masses along x, y and z are 1.64, 1.33 and 1.97 per electron mass.
The relaxation and the bands in r²SCAN+rVV10 took 20.79 CPU core-hours.
In our DFT code, on that code's own k-mesh, r²SCAN without rVV10 gives a gap of 2.30 eV and the hybrid with 23.2% exact exchange 3.76 eV. That share is 1/ε∞, with ε∞ = 4.31 from r²SCAN's linear response for a separately relaxed structure of the compound. Adding the shift gives 3.66 eV.
The r²SCAN and hybrid runs together took 2.09 CPU core-hours.

S102, an ordered state, has 20 atoms in the cell that was calculated.
Its relaxation, from the learned potential's structure, with the volume in Å³/atom, the pressure in GPa, the largest force in eV/Å and the energy in meV/atom above the last step's:
36.495 +0.71 0.232 +2.89
37.230 +0.49 0.239 +2.25
37.271 +0.02 0.077 +0.31
37.599 -0.14 0.051 +0.40
37.498 0.00 0.047 +0.11
37.573 +0.01 0.053 +0.17
37.600 -0.04 0.043 +0.10
37.607 -0.01 0.035 +0.08
37.693 -0.08 0.029 +0.08
37.641 -0.06 0.029 +0.03
37.641 -0.07 0.014 +0.04
36.893 +0.15 0.019 +0.29
37.437 -0.02 0.011 0.00
Relaxed:
P1; a 5.947, b 7.679, c 18.028, α 81.3, β 80.6, γ 67.9
Li 0.916 0.084 0.062
Li 0.077 0.442 0.391
In 0.112 0.887 0.891
In 0.745 0.279 0.232
Ag 0.006 0.601 0.570
Ag 0.745 0.715 0.724
Au 0.503 0.525 0.487
Au 0.383 0.662 0.642
I 0.852 0.776 0.017
I 0.544 0.931 0.590
I 0.141 0.763 0.420
I 0.535 0.584 0.864
I 0.192 0.186 0.935
I 0.503 0.140 0.355
I 0.910 0.279 0.528
I 0.502 0.390 0.106
I 0.864 0.025 0.767
I 0.161 0.982 0.189
I 0.210 0.406 0.708
I 0.831 0.583 0.264
Li has 4 I at 2.77–2.80 Å; In has 4 I at 2.73–2.76 Å; Ag has 4 I at 2.84–2.97 Å; Au has 2 I at 2.58–2.59 Å.
By those neighbours, no two Li share an anion; no two In share an anion; the Ag polyhedra share edges with one another and form isolated groups; no two Au share an anion. All the bonds between cations and anions together form sheets.

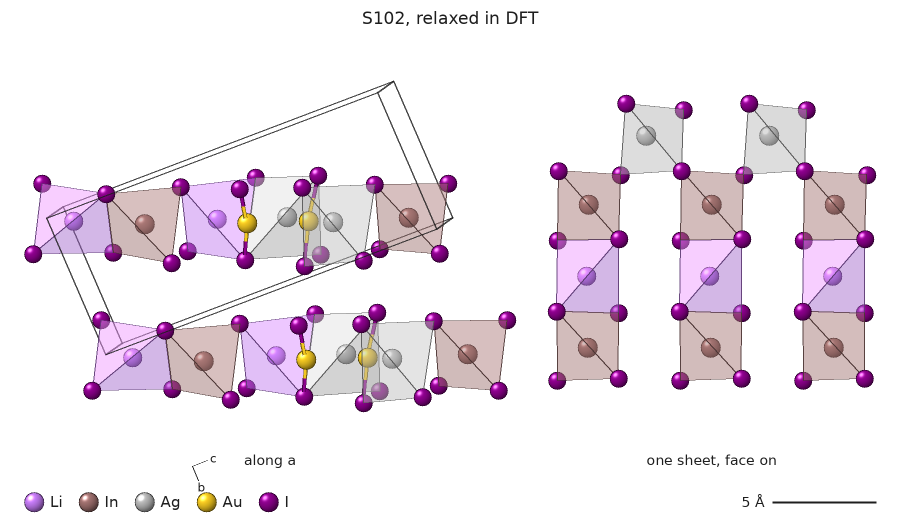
S102, relaxed in DFT, seen along a (left) and as one sheet, face on (right), with its conventional cell outlined. Polyhedra are drawn round Li, In and Ag.

Volume 37.44 Å³/atom. Energy +3.8 meV/atom above DFT's lowest, where the learned potential had +4.3 above its own lowest of these.
On the final k-mesh, 4×4×2, the largest force is 0.017 eV/Å.
The gap is 2.19 eV, and the smallest direct one 2.32 eV.
The valence top lies at U, and is 54% I p, 22% Ag d, 20% Au d and 3% Au s. Its inverse masses along x, y and z are 0.82, 0.73 and 0.17 per electron mass.
The conduction bottom lies at Γ, and is 44% In s, 37% I p, 11% I s and 3% Au d. Its inverse masses along x, y and z are 1.97, 1.28 and 1.84 per electron mass.
The relaxation and the bands in r²SCAN+rVV10 took 49.56 CPU core-hours.
In our DFT code, on that code's own k-mesh, r²SCAN without rVV10 gives a gap of 2.32 eV and the hybrid with 23.2% exact exchange 3.76 eV. That share is 1/ε∞, with ε∞ = 4.31 from r²SCAN's linear response for a separately relaxed structure of the compound. Adding the shift gives 3.63 eV.
The bands nearest the valence top, in eV from it:
Γ: -0.90 -0.81 -0.70 -0.68 -0.61 -0.53 -0.40 -0.29 2.19 2.59 2.94 3.46 3.90 3.99 4.34 4.56
X: -0.93 -0.81 -0.74 -0.63 -0.62 -0.53 -0.43 -0.31 2.32 2.48 2.97 3.46 3.97 4.09 4.12 4.49
Y: -1.01 -0.98 -0.94 -0.81 -0.71 -0.62 -0.35 -0.16 2.36 2.51 2.96 3.23 3.48 3.97 4.18 4.27
Z: -0.85 -0.83 -0.77 -0.71 -0.53 -0.46 -0.40 -0.01 2.31 2.62 2.99 3.46 4.04 4.39 4.77 4.93
R: -0.92 -0.81 -0.77 -0.70 -0.54 -0.34 -0.29 -0.09 2.30 2.62 3.09 3.38 3.73 4.59 4.83 4.95
T: -0.92 -0.80 -0.76 -0.71 -0.56 -0.35 -0.28 -0.08 2.37 2.56 3.11 3.39 3.75 4.63 4.80 4.87
U: -0.89 -0.84 -0.78 -0.71 -0.54 -0.47 -0.40 0.00 2.36 2.58 3.01 3.48 4.04 4.39 4.80 4.85
V: -1.04 -0.95 -0.90 -0.80 -0.70 -0.60 -0.37 -0.18 2.30 2.55 2.94 3.21 3.43 4.14 4.20 4.33
0.5 of the way from Γ to X: -0.91 -0.81 -0.72 -0.65 -0.61 -0.53 -0.42 -0.30 2.25 2.55 2.95 3.46 3.95 3.99 4.28 4.52
0.5 of the way from Y to Γ: -0.98 -0.91 -0.85 -0.76 -0.69 -0.50 -0.42 -0.22 2.33 2.55 2.95 3.38 3.69 4.07 4.20 4.38
0.5 of the way from Γ to Z: -0.94 -0.82 -0.77 -0.65 -0.62 -0.51 -0.35 -0.19 2.48 2.50 3.09 3.37 3.73 4.20 4.58 4.67
0.5 of the way from R to Γ: -0.92 -0.85 -0.77 -0.73 -0.63 -0.45 -0.27 -0.15 2.47 2.50 3.07 3.39 3.75 4.33 4.59 4.65
0.5 of the way from Γ to T: -0.91 -0.88 -0.77 -0.72 -0.62 -0.45 -0.27 -0.15 2.47 2.52 3.08 3.39 3.76 4.35 4.54 4.67
0.5 of the way from U to Γ: -0.95 -0.81 -0.76 -0.67 -0.60 -0.52 -0.35 -0.18 2.48 2.52 3.10 3.37 3.73 4.21 4.60 4.66
0.5 of the way from Γ to V: -0.98 -0.89 -0.84 -0.75 -0.67 -0.49 -0.44 -0.23 2.35 2.50 2.96 3.37 3.67 4.12 4.21 4.45
The density of states per eV and atom, smeared by 0.1 eV, against the energy in eV from the valence top. An orbital's share counts only what lies in the atoms' spheres. Energies with no states are left out. Columns: total, Ag d, In s, In p, I p, I d, Au d.
-5.6: 0.03 0.00 0.01 0.00 0.01 0.00 0.00
-5.4: 0.63 0.01 0.22 0.00 0.14 0.00 0.01
-5.2: 0.69 0.02 0.13 0.00 0.17 0.00 0.08
-5.0: 0.48 0.02 0.01 0.00 0.12 0.00 0.13
-4.8: 0.16 0.01 0.00 0.00 0.04 0.00 0.05
-4.6: 0.06 0.01 0.00 0.00 0.01 0.00 0.02
-4.4: 0.44 0.07 0.00 0.00 0.07 0.00 0.15
-4.2: 0.53 0.12 0.00 0.00 0.08 0.00 0.15
-4.0: 0.96 0.28 0.00 0.00 0.13 0.00 0.24
-3.8: 0.95 0.28 0.00 0.00 0.13 0.00 0.24
-3.6: 0.88 0.29 0.00 0.01 0.13 0.00 0.17
-3.4: 1.24 0.48 0.00 0.01 0.19 0.00 0.18
-3.2: 1.63 0.62 0.00 0.02 0.27 0.00 0.19
-3.0: 1.33 0.35 0.00 0.04 0.31 0.00 0.14
-2.8: 1.46 0.28 0.00 0.05 0.36 0.00 0.24
-2.6: 1.62 0.29 0.00 0.04 0.37 0.00 0.37
-2.4: 1.55 0.22 0.00 0.03 0.34 0.00 0.45
-2.2: 1.39 0.14 0.00 0.02 0.36 0.00 0.39
-2.0: 1.42 0.13 0.00 0.01 0.47 0.00 0.25
-1.8: 1.39 0.10 0.00 0.01 0.54 0.00 0.14
-1.6: 1.35 0.08 0.00 0.01 0.58 0.00 0.10
-1.4: 1.31 0.06 0.00 0.01 0.59 0.00 0.09
-1.2: 1.48 0.07 0.00 0.00 0.68 0.00 0.10
-1.0: 1.50 0.07 0.00 0.00 0.71 0.00 0.09
-0.8: 1.30 0.07 0.00 0.00 0.63 0.00 0.08
-0.6: 0.91 0.07 0.00 0.00 0.41 0.00 0.08
-0.4: 0.66 0.07 0.00 0.00 0.26 0.00 0.10
-0.2: 0.53 0.07 0.00 0.00 0.21 0.00 0.07
0.0: 0.12 0.02 0.00 0.00 0.05 0.00 0.02
2.2: 0.09 0.00 0.03 0.00 0.03 0.00 0.00
2.4: 0.52 0.00 0.19 0.00 0.16 0.01 0.00
2.6: 0.37 0.00 0.13 0.00 0.12 0.01 0.00
2.8: 0.11 0.00 0.01 0.00 0.03 0.00 0.01
3.0: 0.32 0.01 0.01 0.00 0.07 0.01 0.03
3.2: 0.18 0.00 0.00 0.00 0.04 0.01 0.01
3.4: 0.36 0.01 0.00 0.00 0.07 0.01 0.02
3.6: 0.18 0.00 0.00 0.00 0.03 0.01 0.01
3.8: 0.26 0.00 0.00 0.00 0.04 0.01 0.01
4.0: 0.21 0.00 0.00 0.01 0.03 0.01 0.01
4.2: 0.31 0.00 0.00 0.02 0.03 0.01 0.00
4.4: 0.49 0.00 0.00 0.03 0.05 0.02 0.01
4.6: 0.68 0.01 0.00 0.07 0.06 0.03 0.00
4.8: 0.74 0.00 0.00 0.09 0.07 0.04 0.00
5.0: 0.83 0.00 0.00 0.11 0.08 0.05 0.00
5.2: 0.80 0.00 0.00 0.10 0.08 0.05 0.00
5.4: 0.62 0.00 0.00 0.07 0.06 0.04 0.00
5.6: 0.33 0.00 0.00 0.03 0.03 0.02 0.00
5.8: 0.25 0.00 0.00 0.01 0.02 0.01 0.00
6.0: 0.30 0.00 0.00 0.01 0.02 0.02 0.00
6.2: 0.53 0.00 0.00 0.01 0.03 0.04 0.00
6.4: 0.73 0.00 0.00 0.02 0.04 0.06 0.00
6.6: 0.94 0.00 0.00 0.03 0.05 0.09 0.01
6.8: 0.88 0.00 0.00 0.04 0.04 0.09 0.00
7.0: 0.79 0.00 0.00 0.03 0.04 0.08 0.01
7.2: 0.87 0.00 0.00 0.03 0.04 0.09 0.01
7.4: 0.91 0.00 0.00 0.03 0.05 0.10 0.01
7.6: 0.99 0.01 0.00 0.03 0.05 0.11 0.01
7.8: 0.82 0.00 0.00 0.02 0.04 0.10 0.01
8.0: 0.93 0.00 0.00 0.02 0.05 0.11 0.01
8.2: 0.94 0.00 0.00 0.02 0.05 0.12 0.01

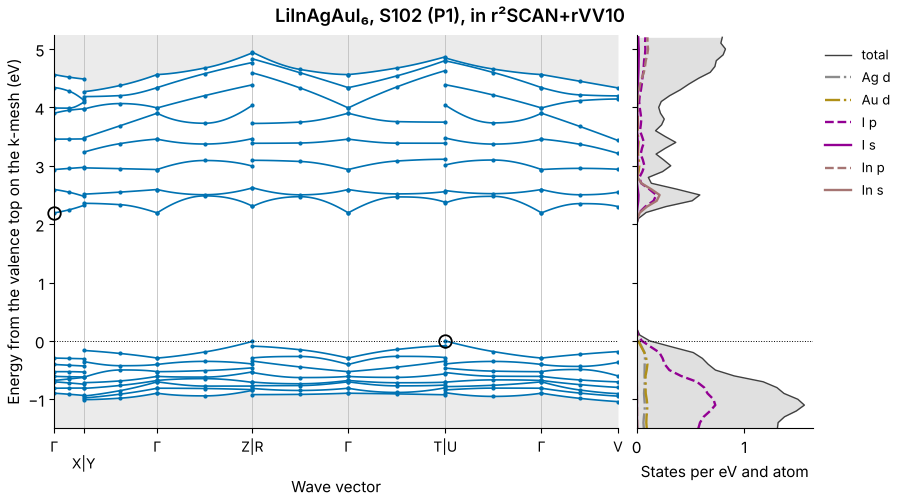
Bands and density of states of S102, in its cell of 20 atoms. The gap is 2.19 eV and indirect. The valence top lies at U with most weight on I p, and the conduction bottom at Γ with most on In s. Dots are calculated levels and lines join them in order of energy; only 16 bands round the valence top were kept, and any others lie in the grey areas. Rings mark the band edges.

S111, an ordered state of polymorph S101, has 60 atoms in the cell that was calculated.
Relaxed:
P1; a 11.150, b 11.172, c 18.309, α 80.8, β 85.5, γ 82.9
Li 0.482 0.312 0.836
Li 0.913 0.096 0.165
Li 0.563 0.234 0.665
Li 0.815 0.635 0.836
Li 0.253 0.430 0.165
Li 0.229 0.910 0.665
In 0.513 0.017 0.500
In 0.193 0.200 0.000
In 0.850 0.342 0.499
In 0.532 0.527 0.001
In 0.190 0.683 0.500
In 0.854 0.863 0.000
Ag 0.782 0.101 0.333
Ag 0.129 0.445 0.335
Ag 0.901 0.572 0.666
Ag 0.142 0.971 0.833
Ag 0.576 0.751 0.176
Ag 0.471 0.795 0.326
Au 0.341 0.104 0.754
Au 0.026 0.279 0.252
Au 0.703 0.441 0.746
Au 0.364 0.622 0.249
Au 0.023 0.773 0.750
Au 0.683 0.925 0.253
I 0.261 0.970 0.965
I 0.446 0.247 0.535
I 0.727 0.343 0.375
I 0.556 0.077 0.802
I 0.890 0.034 0.876
I 0.038 0.048 0.298
I 0.753 0.945 0.468
I 0.952 0.259 0.036
I 0.135 0.142 0.695
I 0.662 0.523 0.123
I 0.805 0.176 0.623
I 0.664 0.154 0.196
I 0.601 0.299 0.964
I 0.783 0.572 0.535
I 0.063 0.683 0.377
I 0.909 0.404 0.805
I 0.240 0.367 0.876
I 0.383 0.390 0.295
I 0.092 0.281 0.467
I 0.293 0.593 0.037
I 0.488 0.467 0.698
I 0.978 0.867 0.123
I 0.153 0.512 0.623
I 0.010 0.506 0.196
I 0.937 0.639 0.961
I 0.109 0.908 0.538
I 0.387 0.025 0.376
I 0.238 0.735 0.797
I 0.573 0.692 0.875
I 0.725 0.696 0.305
I 0.431 0.629 0.462
I 0.612 0.913 0.037
I 0.807 0.809 0.704
I 0.319 0.202 0.122
I 0.470 0.852 0.625
I 0.322 0.850 0.197
Li has 4 I at 2.76–2.85 Å; In has 4 I at 2.74–2.75 Å; Ag has 4 I at 2.81–2.94 Å; Au has 2 I at 2.57–2.59 Å.
By those neighbours, the Li polyhedra share edges with one another and form isolated groups; no two In share an anion; the Ag polyhedra share edges with one another and form isolated groups; no two Au share an anion. All the bonds between cations and anions together form sheets.
Volume 37.17 Å³/atom. Energy +8.0 meV/atom above DFT's lowest, where the learned potential had +5.3 above its own lowest of these.
On the final k-mesh, 2×2×2, the largest force is 0.070 eV/Å.
The gap is 2.24 eV, and the smallest direct one 2.38 eV.
The valence top lies at k = (0.500, 0.000, 0.500) in the calculated cell's axes, and is 60% I p, 26% Ag d and 12% Au d. Its inverse masses along x, y and z are 0.86, 0.27 and 0.42 per electron mass.
The conduction bottom lies at k = (0.000, 0.000, 0.000) in the calculated cell's axes, and is 45% In s, 37% I p, 11% I s and 3% Au d. Its inverse masses along x, y and z are 1.53, 1.52 and 2.03 per electron mass.
The relaxation and the bands in r²SCAN+rVV10 took 347.95 CPU core-hours.
In our DFT code, on that code's own k-mesh, r²SCAN without rVV10 gives a gap of 2.29 eV and the hybrid with 23.2% exact exchange 3.75 eV. That share is 1/ε∞, with ε∞ = 4.31 from r²SCAN's linear response for a separately relaxed structure of the compound. Adding the shift gives 3.69 eV.

S1174, an ordered state, has 20 atoms in the cell that was calculated.
Relaxed:
P1; a 6.003, b 6.646, c 18.853, α 90.4, β 90.6, γ 90.2
Li 0.927 0.591 0.752
Li 0.433 0.087 0.416
In 0.422 0.082 0.091
In 0.931 0.588 0.417
Ag 0.422 0.584 0.092
Ag 0.474 0.096 0.766
Au 0.434 0.594 0.664
Au 0.897 0.078 0.845
I 0.165 0.321 0.178
I 0.679 0.345 0.329
I 0.683 0.832 0.504
I 0.153 0.843 0.007
I 0.720 0.307 0.661
I 0.685 0.848 0.178
I 0.190 0.363 0.845
I 0.180 0.826 0.329
I 0.152 0.881 0.672
I 0.188 0.347 0.503
I 0.684 0.319 0.007
I 0.641 0.768 0.852
Li has 4 I at 2.80–2.82 Å; In has 4 I at 2.75–2.76 Å; Ag has 4 I at 2.85–2.96 Å; Au has 2 I at 2.56–2.58 Å.
By those neighbours, no two Li share an anion; no two In share an anion; no two Ag share an anion; no two Au share an anion. All the bonds between cations and anions together form chains and sheets.
Volume 37.60 Å³/atom. Energy +21.1 meV/atom above DFT's lowest, where the learned potential had +16.6 above its own lowest of these.
On the final k-mesh, 4×4×2, the largest force is 0.048 eV/Å.
The gap is 2.16 eV, and the smallest direct one 2.21 eV.
The valence top lies at R_2, and is 56% I p, 22% Ag d and 19% Au d. Its inverse masses along x, y and z are 0.51, 0.37 and 0.25 per electron mass.
The conduction bottom lies at Γ, and is 45% In s, 38% I p, 9% I s and 3% Au d. Its inverse masses along x, y and z are 1.88, 2.29 and 0.43 per electron mass.
The relaxation and the bands in r²SCAN+rVV10 took 16.53 CPU core-hours.
In our DFT code, on that code's own k-mesh, r²SCAN without rVV10 gives a gap of 2.24 eV and the hybrid with 23.2% exact exchange 3.67 eV. That share is 1/ε∞, with ε∞ = 4.31 from r²SCAN's linear response for a separately relaxed structure of the compound. Adding the shift gives 3.59 eV.
The r²SCAN and hybrid runs together took 0.88 CPU core-hours.

S122, an ordered state of polymorph S102, has 20 atoms in the cell that was calculated.
Its relaxation, from the learned potential's structure, with the volume in Å³/atom, the pressure in GPa, the largest force in eV/Å and the energy in meV/atom above the last step's:
36.790 +0.71 0.259 +5.79
37.531 +0.51 0.266 +5.06
37.852 +0.04 0.087 +3.43
37.558 -0.07 0.082 +3.14
37.552 -0.06 0.061 +2.82
37.533 +0.03 0.033 +2.50
37.437 +0.07 0.076 +2.12
37.328 +0.11 0.106 +1.75
37.256 +0.13 0.129 +1.34
37.174 +0.16 0.135 +1.10
37.313 +0.06 0.117 +0.73
37.313 +0.06 0.113 +0.57
36.572 +0.28 0.118 +0.82
37.073 +0.01 0.031 +0.08
37.117 +0.01 0.027 -0.01
37.235 -0.04 0.017 0.00
Relaxed:
P1; a 5.291, b 8.173, c 18.409, α 93.2, β 98.1, γ 108.1
Li 0.011 0.072 0.925
Li 0.531 0.440 0.596
In 0.980 0.879 0.091
In 0.017 0.264 0.758
Ag 0.496 0.586 0.417
Ag 0.495 0.702 0.265
Au 0.022 0.524 0.497
Au 0.994 0.644 0.343
I 0.126 0.775 0.963
I 0.889 0.919 0.389
I 0.462 0.756 0.562
I 0.602 0.589 0.124
I 0.853 0.170 0.054
I 0.160 0.145 0.633
I 0.580 0.266 0.462
I 0.387 0.365 0.887
I 0.366 0.003 0.215
I 0.640 0.975 0.794
I 0.094 0.382 0.283
I 0.894 0.558 0.727
Li has 4 I at 2.78–2.85 Å; In has 4 I at 2.75–2.76 Å; Ag has 4 I at 2.88–3.04 Å; Au has 2 I at 2.58–2.59 Å.
By those neighbours, no two Li share an anion; no two In share an anion; the Ag polyhedra share edges with one another and form isolated groups; no two Au share an anion. All the bonds between cations and anions together form sheets.

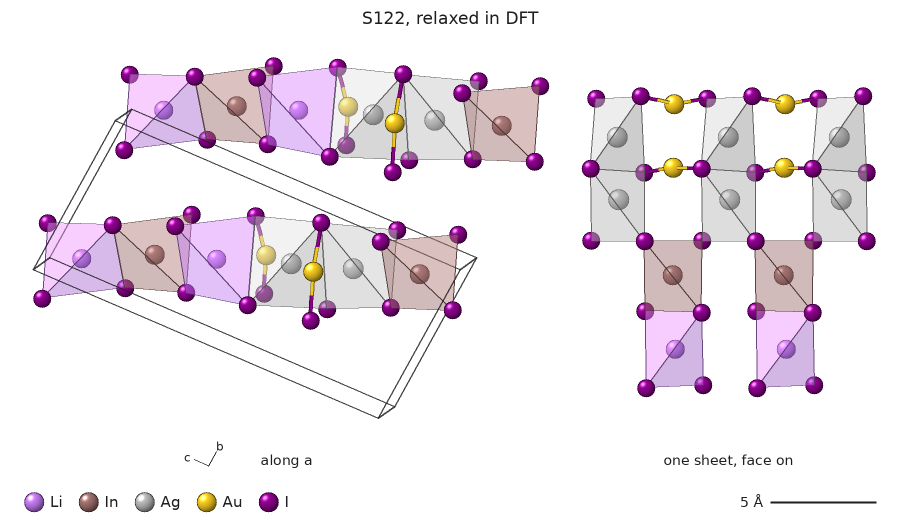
S122, relaxed in DFT, seen along a (left) and as one sheet, face on (right), with its conventional cell outlined. Polyhedra are drawn round Li, In and Ag.

Volume 37.23 Å³/atom. Energy +3.1 meV/atom above DFT's lowest, where the learned potential had +6.0 above its own lowest of these.
On the final k-mesh, 5×3×2, the largest force is 0.018 eV/Å.
The gap is 2.20 eV, and the smallest direct one 2.27 eV.
The valence top lies at U, and is 57% I p, 22% Ag d, 16% Au d and 3% Au s. Its inverse masses along x, y and z are 0.44, 0.73 and 0.05 per electron mass.
The conduction bottom lies at Γ, and is 45% In s, 37% I p, 10% I s and 4% Au d. Its inverse masses along x, y and z are 1.76, 1.61 and 1.78 per electron mass.
The relaxation and the bands in r²SCAN+rVV10 took 80.47 CPU core-hours.
In our DFT code, on that code's own k-mesh, r²SCAN without rVV10 gives a gap of 2.23 eV and the hybrid with 23.2% exact exchange 3.65 eV. That share is 1/ε∞, with ε∞ = 4.31 from r²SCAN's linear response for a separately relaxed structure of the compound. Adding the shift gives 3.62 eV.
The bands nearest the valence top, in eV from it:
Γ: -0.73 -0.72 -0.61 -0.55 -0.49 -0.41 -0.33 -0.21 2.22 2.64 2.98 3.65 3.90 4.19 4.29 4.33
X: -0.74 -0.72 -0.61 -0.55 -0.49 -0.40 -0.37 -0.22 2.34 2.51 3.02 3.66 3.90 4.24 4.35 4.38
Y: -0.83 -0.76 -0.71 -0.70 -0.53 -0.52 -0.35 -0.24 2.44 2.66 3.11 3.40 3.54 3.92 3.99 4.37
Z: -0.79 -0.75 -0.66 -0.63 -0.54 -0.43 -0.37 0.02 2.29 2.66 2.82 3.06 3.81 4.25 4.59 4.78
R: -0.82 -0.76 -0.70 -0.60 -0.46 -0.30 -0.27 -0.16 2.30 2.67 2.87 3.00 3.69 4.39 4.53 4.76
T: -0.81 -0.69 -0.68 -0.61 -0.49 -0.32 -0.26 -0.15 2.38 2.56 2.90 3.00 3.71 4.41 4.47 4.81
U: -0.84 -0.77 -0.67 -0.62 -0.52 -0.43 -0.38 0.02 2.37 2.56 2.86 3.08 3.80 4.25 4.52 4.82
V: -0.84 -0.78 -0.72 -0.69 -0.53 -0.52 -0.36 -0.25 2.40 2.71 3.09 3.38 3.51 3.94 4.20 4.26
0.5 of the way from Γ to X: -0.74 -0.72 -0.61 -0.55 -0.49 -0.40 -0.35 -0.21 2.27 2.58 3.00 3.65 3.90 4.21 4.32 4.35
0.5 of the way from Y to Γ: -0.80 -0.74 -0.70 -0.62 -0.54 -0.41 -0.38 -0.21 2.38 2.65 3.04 3.55 3.72 3.93 4.21 4.37
0.5 of the way from Γ to Z: -0.77 -0.72 -0.70 -0.64 -0.54 -0.39 -0.34 -0.12 2.51 2.54 3.04 3.17 3.69 4.17 4.61 4.75
0.5 of the way from R to Γ: -0.76 -0.71 -0.66 -0.64 -0.54 -0.38 -0.27 -0.15 2.50 2.54 3.00 3.27 3.68 4.18 4.53 4.75
0.5 of the way from Γ to T: -0.77 -0.72 -0.68 -0.62 -0.52 -0.37 -0.27 -0.15 2.49 2.55 3.00 3.27 3.68 4.19 4.55 4.75
0.5 of the way from U to Γ: -0.82 -0.70 -0.67 -0.63 -0.54 -0.39 -0.35 -0.11 2.50 2.55 3.05 3.17 3.69 4.18 4.60 4.71
0.5 of the way from Γ to V: -0.82 -0.72 -0.68 -0.64 -0.52 -0.41 -0.39 -0.22 2.40 2.60 3.06 3.53 3.71 3.96 4.28 4.37
The density of states per eV and atom, smeared by 0.1 eV, against the energy in eV from the valence top. An orbital's share counts only what lies in the atoms' spheres. Energies with no states are left out. Columns: total, Ag d, In s, In p, I s, I p, I d, Au d.
-5.6: 0.01 0.00 0.00 0.00 0.00 0.00 0.00 0.00
-5.4: 0.31 0.01 0.06 0.00 0.01 0.07 0.00 0.03
-5.2: 1.01 0.03 0.25 0.00 0.05 0.23 0.01 0.08
-5.0: 0.51 0.02 0.06 0.00 0.03 0.12 0.00 0.10
-4.8: 0.17 0.01 0.00 0.00 0.01 0.04 0.00 0.05
-4.6: 0.12 0.01 0.00 0.00 0.00 0.02 0.00 0.06
-4.4: 0.52 0.07 0.00 0.00 0.00 0.06 0.00 0.23
-4.2: 0.61 0.15 0.00 0.00 0.00 0.07 0.00 0.21
-4.0: 1.03 0.29 0.00 0.00 0.00 0.12 0.00 0.30
-3.8: 0.76 0.21 0.00 0.00 0.00 0.09 0.00 0.23
-3.6: 0.88 0.32 0.00 0.00 0.00 0.11 0.00 0.18
-3.4: 1.12 0.47 0.00 0.01 0.00 0.16 0.00 0.14
-3.2: 1.43 0.56 0.00 0.02 0.01 0.22 0.00 0.19
-3.0: 1.40 0.39 0.00 0.03 0.01 0.28 0.00 0.23
-2.8: 1.52 0.27 0.00 0.05 0.01 0.36 0.00 0.29
-2.6: 1.64 0.28 0.00 0.04 0.01 0.36 0.00 0.40
-2.4: 1.42 0.22 0.00 0.03 0.01 0.31 0.00 0.39
-2.2: 1.14 0.16 0.00 0.02 0.00 0.31 0.00 0.24
-2.0: 1.21 0.13 0.00 0.02 0.00 0.41 0.00 0.16
-1.8: 1.39 0.10 0.00 0.02 0.00 0.55 0.00 0.13
-1.6: 1.43 0.08 0.00 0.01 0.00 0.61 0.00 0.10
-1.4: 1.29 0.07 0.00 0.01 0.00 0.57 0.00 0.08
-1.2: 1.28 0.07 0.00 0.01 0.00 0.58 0.00 0.09
-1.0: 1.41 0.06 0.00 0.00 0.00 0.68 0.00 0.07
-0.8: 1.47 0.06 0.00 0.00 0.00 0.71 0.00 0.09
-0.6: 1.29 0.07 0.00 0.00 0.00 0.62 0.00 0.09
-0.4: 0.92 0.09 0.00 0.00 0.00 0.41 0.00 0.09
-0.2: 0.57 0.07 0.00 0.00 0.00 0.25 0.00 0.06
0.0: 0.14 0.02 0.00 0.00 0.00 0.06 0.00 0.01
0.2: 0.01 0.00 0.00 0.00 0.00 0.00 0.00 0.00
2.2: 0.06 0.00 0.02 0.00 0.00 0.02 0.00 0.00
2.4: 0.41 0.00 0.14 0.00 0.01 0.12 0.01 0.00
2.6: 0.48 0.00 0.17 0.00 0.01 0.15 0.01 0.00
2.8: 0.21 0.00 0.03 0.00 0.01 0.05 0.01 0.01
3.0: 0.38 0.01 0.01 0.00 0.01 0.09 0.01 0.03
3.2: 0.21 0.01 0.00 0.00 0.01 0.05 0.01 0.01
3.4: 0.20 0.01 0.00 0.00 0.00 0.03 0.01 0.01
3.6: 0.30 0.01 0.00 0.00 0.01 0.05 0.01 0.01
3.8: 0.26 0.00 0.00 0.00 0.01 0.05 0.01 0.01
4.0: 0.17 0.00 0.00 0.00 0.00 0.02 0.01 0.00
4.2: 0.37 0.00 0.00 0.02 0.01 0.05 0.02 0.01
4.4: 0.37 0.00 0.00 0.04 0.01 0.03 0.02 0.00
4.6: 0.54 0.00 0.00 0.06 0.01 0.05 0.03 0.00
4.8: 0.65 0.00 0.00 0.09 0.02 0.07 0.03 0.00
5.0: 0.45 0.00 0.00 0.06 0.01 0.04 0.02 0.00
5.2: 0.62 0.00 0.00 0.08 0.02 0.05 0.04 0.00
5.4: 0.59 0.00 0.00 0.08 0.01 0.06 0.04 0.00
5.6: 0.63 0.00 0.00 0.08 0.01 0.06 0.04 0.01
5.8: 0.36 0.00 0.00 0.03 0.01 0.03 0.02 0.00
6.0: 0.42 0.00 0.00 0.02 0.01 0.03 0.03 0.01
6.2: 0.46 0.00 0.00 0.01 0.01 0.02 0.03 0.01
6.4: 0.70 0.00 0.00 0.02 0.02 0.04 0.05 0.01
6.6: 0.77 0.00 0.00 0.02 0.01 0.04 0.07 0.01
6.8: 0.83 0.00 0.00 0.03 0.01 0.04 0.08 0.01
7.0: 0.82 0.00 0.00 0.03 0.01 0.04 0.08 0.01
7.2: 0.91 0.00 0.00 0.03 0.01 0.05 0.10 0.01
7.4: 0.82 0.00 0.00 0.02 0.01 0.04 0.09 0.01
7.6: 0.90 0.00 0.00 0.02 0.01 0.05 0.10 0.01
7.8: 0.97 0.00 0.00 0.02 0.01 0.05 0.11 0.01
8.0: 1.01 0.00 0.00 0.02 0.01 0.06 0.12 0.01
8.2: 0.97 0.00 0.00 0.02 0.01 0.06 0.11 0.01

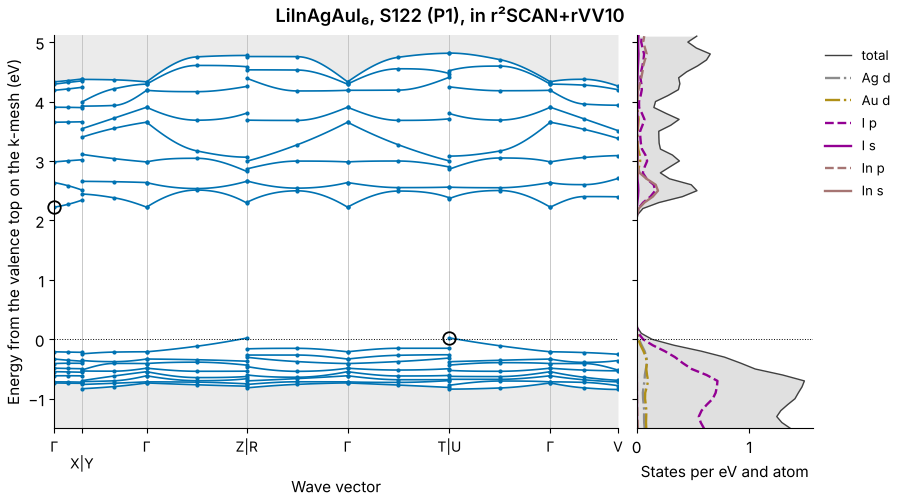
Bands and density of states of S122, in its cell of 20 atoms. The gap is 2.20 eV and indirect. The valence top lies at U with most weight on I p, and the conduction bottom at Γ with most on In s. Dots are calculated levels and lines join them in order of energy; only 16 bands round the valence top were kept, and any others lie in the grey areas. Rings mark the band edges.

S134, an ordered state, has 40 atoms in the cell that was calculated.
Relaxed:
P1; a 7.965, b 11.391, c 17.783, α 93.8, β 97.7, γ 110.1
Li 0.293 0.203 0.923
Li 0.643 0.868 0.260
Li 0.965 0.527 0.590
Li 0.484 0.809 0.487
In 0.963 0.027 0.087
In 0.618 0.368 0.758
In 0.460 0.531 0.088
In 0.133 0.866 0.763
Ag 0.124 0.360 0.260
Ag 0.468 0.053 0.596
Ag 0.856 0.316 0.367
Ag 0.798 0.698 0.925
Au 0.217 0.412 0.459
Au 0.709 0.206 0.502
Au 0.400 0.005 0.384
Au 0.308 0.616 0.340
I 0.205 0.411 0.961
I 0.135 0.198 0.376
I 0.796 0.025 0.555
I 0.876 0.237 0.120
I 0.294 0.064 0.044
I 0.343 0.246 0.637
I 0.676 0.418 0.471
I 0.631 0.245 0.885
I 0.455 0.388 0.207
I 0.033 0.066 0.800
I 0.577 0.094 0.277
I 0.946 0.390 0.715
I 0.692 0.904 0.965
I 0.655 0.724 0.380
I 0.320 0.600 0.566
I 0.373 0.735 0.134
I 0.800 0.570 0.055
I 0.882 0.735 0.637
I 0.189 0.890 0.475
I 0.139 0.726 0.883
I 0.975 0.901 0.213
I 0.535 0.577 0.794
I 0.965 0.548 0.291
I 0.474 0.916 0.727
Li has 4 I at 2.75–2.87 Å; In has 4 I at 2.74–2.76 Å; Ag has 4 I at 2.80–2.97 Å; Au has 2 I at 2.58–2.59 Å.
By those neighbours, the Li polyhedra share corners with one another and form isolated groups; no two In share an anion; the Ag polyhedra share edges with one another and form isolated groups; no two Au share an anion. All the bonds between cations and anions together form sheets.
Volume 37.27 Å³/atom. Energy +7.0 meV/atom above DFT's lowest, where the learned potential had +6.6 above its own lowest of these.
On the final k-mesh, 3×2×2, the largest force is 0.014 eV/Å.
The gap is 2.18 eV, and the smallest direct one 2.22 eV.
The valence top lies at k = (0.000, 0.000, 0.500) in the calculated cell's axes, and is 56% I p, 22% Ag d and 19% Au d. Its inverse masses along x, y and z are 0.09, 0.37 and 0.45 per electron mass.
The conduction bottom lies at k = (0.000, 0.000, 0.000) in the calculated cell's axes, and is 46% In s, 37% I p and 11% I s. Its inverse masses along x, y and z are 1.66, 1.82 and 1.29 per electron mass.
The relaxation and the bands in r²SCAN+rVV10 took 275.43 CPU core-hours.
In our DFT code, on that code's own k-mesh, r²SCAN without rVV10 gives a gap of 2.21 eV and the hybrid with 23.2% exact exchange 3.66 eV. That share is 1/ε∞, with ε∞ = 4.31 from r²SCAN's linear response for a separately relaxed structure of the compound. Adding the shift gives 3.64 eV.

S1541, an ordered state, has 20 atoms in the cell that was calculated.
Relaxed:
C2; a 15.785, b 5.152, c 19.209, α 90.0, β 106.5, γ 90.0
Li 4c 0.174 0.787 0.669
In 2a 0.000 0.271 0.000
In 2b 0.000 0.774 0.500
Ag 4c 0.677 0.770 0.174
Au 4c 0.746 0.275 0.245
I 4c 0.841 0.030 0.466
I 4c 0.340 0.515 0.965
I 4c 0.988 0.508 0.373
I 4c 0.852 0.992 0.198
I 4c 0.991 0.543 0.874
I 4c 0.345 0.558 0.692
Li has 4 I at 2.83–2.91 Å; In has 4 I at 2.75–2.76 Å; Ag has 4 I at 2.90–2.92 Å; Au has 2 I at 2.57 Å.
By those neighbours, no two Li share an anion; no two In share an anion; no two Ag share an anion; no two Au share an anion. All the bonds between cations and anions together form sheets.
Volume 37.45 Å³/atom. Energy +19.1 meV/atom above DFT's lowest, where the learned potential had +20.5 above its own lowest of these.
On the final k-mesh, 5×3×2, the largest force is 0.010 eV/Å.
The gap is 2.29 eV, and the smallest direct one 2.40 eV.
The valence top lies at L_2, and is 65% I p, 24% Ag d and 10% Au d. Its inverse masses along x, y and z are 0.53, 0.29 and 0.26 per electron mass.
The conduction bottom lies at Γ, and is 45% In s, 39% I p, 9% I s and 3% Au d. Its inverse masses along x, y and z are 1.52, 1.00 and 1.57 per electron mass.
The relaxation and the bands in r²SCAN+rVV10 took 50.13 CPU core-hours.
In our DFT code, on that code's own k-mesh, r²SCAN without rVV10 gives a gap of 2.32 eV and the hybrid with 23.2% exact exchange 3.78 eV. That share is 1/ε∞, with ε∞ = 4.31 from r²SCAN's linear response for a separately relaxed structure of the compound. Adding the shift gives 3.75 eV.
The r²SCAN and hybrid runs together took 3.72 CPU core-hours.

S28, an ordered state, assigned to no polymorph, has 40 atoms in the cell that was calculated.
Its relaxation, from the learned potential's structure, with the volume in Å³/atom, the pressure in GPa, the largest force in eV/Å and the energy in meV/atom above the last step's:
36.333 +0.72 0.245 +3.42
37.065 +0.45 0.245 +2.53
37.249 +0.08 0.049 +0.67
37.198 -0.07 0.073 +0.41
37.287 -0.06 0.049 +0.24
37.350 -0.02 0.048 +0.14
37.335 +0.01 0.029 0.00
Relaxed:
P1; a 7.842, b 11.563, c 17.496, α 95.1, β 97.7, γ 106.6
Li 0.030 0.208 0.174
Li 0.709 0.525 0.825
Li 0.523 0.701 0.172
Li 0.362 0.864 0.499
In 0.527 0.190 0.664
In 0.690 0.032 0.337
In 0.033 0.695 0.661
In 0.192 0.534 0.338
Ag 0.176 0.018 0.836
Ag 0.864 0.361 0.501
Ag 0.103 0.092 0.996
Ag 0.584 0.587 0.998
Au 0.324 0.407 0.076
Au 0.410 0.331 0.921
Au 0.832 0.913 0.074
Au 0.936 0.834 0.923
I 0.531 0.062 0.789
I 0.594 0.238 0.372
I 0.929 0.412 0.214
I 0.869 0.230 0.630
I 0.441 0.400 0.701
I 0.368 0.219 0.135
I 0.026 0.070 0.297
I 0.073 0.234 0.863
I 0.268 0.071 0.539
I 0.758 0.410 0.956
I 0.211 0.402 0.461
I 0.771 0.112 0.041
I 0.052 0.572 0.788
I 0.100 0.741 0.375
I 0.430 0.908 0.212
I 0.372 0.735 0.624
I 0.931 0.899 0.698
I 0.860 0.721 0.133
I 0.528 0.570 0.297
I 0.599 0.728 0.866
I 0.767 0.574 0.538
I 0.281 0.908 0.968
I 0.703 0.905 0.461
I 0.252 0.603 0.041
Li has 4 I at 2.75–2.81 Å; In has 4 I at 2.74–2.75 Å; Ag has 4 I at 2.82–2.98 Å; Au has 2 I at 2.58–2.59 Å.
By those neighbours, no two Li share an anion; no two In share an anion; the Ag polyhedra share edges with one another and form isolated groups; no two Au share an anion. All the bonds between cations and anions together form sheets.

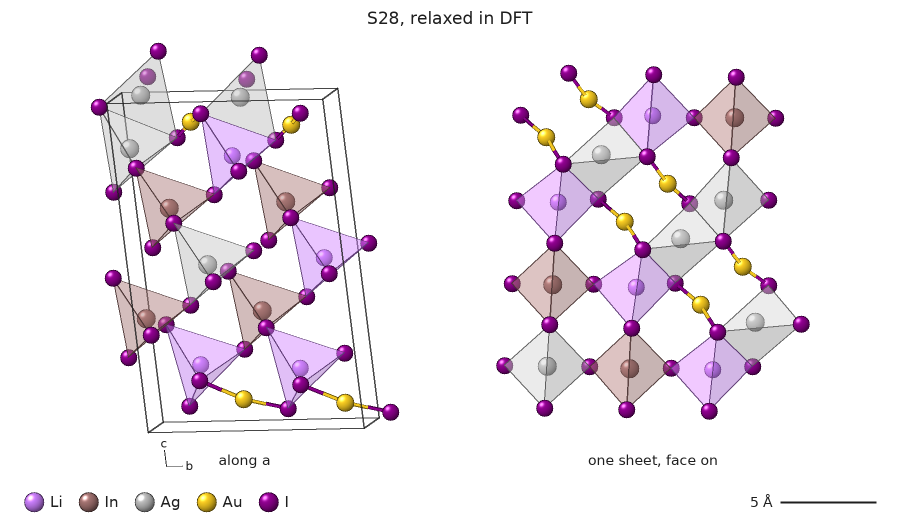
S28, relaxed in DFT, seen along a (left) and as one sheet, face on (right), with its conventional cell outlined. Polyhedra are drawn round Li, In and Ag.

Volume 37.34 Å³/atom. Energy +3.1 meV/atom above DFT's lowest, where the learned potential had +1.5 above its own lowest of these.
On the final k-mesh, 3×2×2, the largest force is 0.045 eV/Å.
The gap is 2.16 eV, and direct to within 0.005 eV.
The valence top lies at k = (0.000, 0.000, 0.500) in the calculated cell's axes, and is 56% I p, 20% Ag d, 19% Au d and 3% Au s. Its inverse masses along x, y and z are 0.34, 0.30 and 0.06 per electron mass.
The conduction bottom lies at k = (0.000, 0.000, 0.000) in the calculated cell's axes, and is 44% In s, 36% I p and 11% I s. Its inverse masses along x, y and z are 1.67, 2.05 and 1.72 per electron mass.
The relaxation and the bands in r²SCAN+rVV10 took 88.12 CPU core-hours.
In our DFT code, on that code's own k-mesh, r²SCAN without rVV10 gives a gap of 2.19 eV and the hybrid with 23.5% exact exchange 3.62 eV. That share is 1/ε∞, with ε∞ = 4.25 from r²SCAN's linear response for a separately relaxed structure of the compound. Adding the shift gives 3.59 eV.
The r²SCAN and hybrid runs together took 15.78 CPU core-hours.
The density of states per eV and atom, smeared by 0.1 eV, against the energy in eV from the valence top. An orbital's share counts only what lies in the atoms' spheres. Energies with no states are left out. Columns: total, Ag d, In s, In p, I p, I d, Au d.
-5.6: 0.02 0.00 0.01 0.00 0.00 0.00 0.00
-5.4: 0.50 0.00 0.18 0.00 0.12 0.00 0.00
-5.2: 0.54 0.01 0.17 0.00 0.13 0.00 0.02
-5.0: 0.48 0.02 0.01 0.00 0.12 0.00 0.12
-4.8: 0.42 0.02 0.00 0.00 0.11 0.00 0.12
-4.6: 0.04 0.00 0.00 0.00 0.01 0.00 0.01
-4.4: 0.06 0.01 0.00 0.00 0.01 0.00 0.02
-4.2: 0.41 0.06 0.00 0.00 0.07 0.00 0.13
-4.0: 0.59 0.12 0.00 0.00 0.09 0.00 0.19
-3.8: 0.93 0.23 0.00 0.00 0.13 0.00 0.28
-3.6: 1.13 0.33 0.00 0.01 0.19 0.00 0.22
-3.4: 1.45 0.53 0.00 0.02 0.26 0.00 0.18
-3.2: 1.45 0.53 0.00 0.01 0.25 0.00 0.18
-3.0: 1.54 0.48 0.00 0.03 0.32 0.00 0.18
-2.8: 1.44 0.34 0.00 0.04 0.35 0.00 0.20
-2.6: 1.49 0.26 0.00 0.04 0.37 0.00 0.27
-2.4: 1.54 0.21 0.00 0.04 0.37 0.00 0.39
-2.2: 1.39 0.16 0.00 0.02 0.30 0.00 0.46
-2.0: 1.43 0.13 0.00 0.01 0.41 0.00 0.35
-1.8: 1.52 0.11 0.00 0.02 0.57 0.00 0.18
-1.6: 1.40 0.10 0.00 0.01 0.57 0.00 0.13
-1.4: 1.33 0.08 0.00 0.01 0.58 0.00 0.10
-1.2: 1.34 0.08 0.00 0.00 0.60 0.00 0.09
-1.0: 1.38 0.08 0.00 0.00 0.63 0.00 0.10
-0.8: 1.36 0.10 0.00 0.00 0.62 0.00 0.10
-0.6: 1.08 0.10 0.00 0.00 0.49 0.00 0.08
-0.4: 0.86 0.09 0.00 0.00 0.35 0.00 0.12
-0.2: 0.58 0.07 0.00 0.00 0.23 0.00 0.09
0.0: 0.27 0.04 0.00 0.00 0.11 0.00 0.03
0.2: 0.01 0.00 0.00 0.00 0.00 0.00 0.00
2.0: 0.01 0.00 0.00 0.00 0.00 0.00 0.00
2.2: 0.08 0.00 0.03 0.00 0.02 0.00 0.00
2.4: 0.46 0.00 0.17 0.00 0.14 0.01 0.00
2.6: 0.42 0.00 0.15 0.00 0.13 0.01 0.00
2.8: 0.04 0.00 0.01 0.00 0.01 0.00 0.00
3.0: 0.16 0.00 0.00 0.00 0.04 0.00 0.01
3.2: 0.30 0.01 0.00 0.00 0.07 0.01 0.03
3.4: 0.07 0.00 0.00 0.00 0.02 0.00 0.01
3.6: 0.22 0.00 0.00 0.00 0.04 0.01 0.01
3.8: 0.33 0.00 0.00 0.00 0.05 0.01 0.01
4.0: 0.33 0.00 0.00 0.01 0.05 0.01 0.01
4.2: 0.37 0.00 0.00 0.02 0.04 0.02 0.01
4.4: 0.51 0.00 0.00 0.03 0.05 0.02 0.00
4.6: 0.57 0.00 0.00 0.05 0.05 0.03 0.00
4.8: 0.74 0.00 0.00 0.09 0.07 0.04 0.00
5.0: 0.95 0.01 0.00 0.12 0.10 0.05 0.00
5.2: 0.67 0.00 0.00 0.08 0.07 0.04 0.00
5.4: 0.69 0.01 0.00 0.08 0.07 0.04 0.00
5.6: 0.35 0.00 0.00 0.03 0.03 0.02 0.00
5.8: 0.21 0.00 0.00 0.01 0.02 0.01 0.00
6.0: 0.37 0.00 0.00 0.01 0.02 0.02 0.00

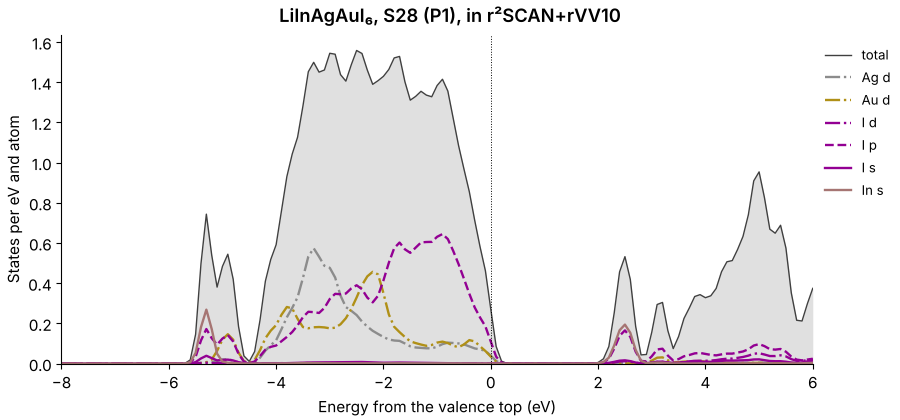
Density of states of S28, smeared by 0.1 eV. The gap on the k-mesh is 2.16 eV. The valence top has most weight on I p, and the conduction bottom on In s. No bands along a path were calculated for this cell of 40 atoms.

S358, an ordered state of polymorph S109, has 20 atoms in the cell that was calculated.
Relaxed:
P1; a 6.200, b 7.569, c 17.910, α 79.7, β 80.8, γ 66.7
Li 0.398 0.823 0.840
Li 0.249 0.012 0.010
In 0.376 0.301 0.342
In 0.575 0.635 0.668
Ag 0.999 0.146 0.179
Ag 0.742 0.450 0.491
Au 0.806 0.931 0.935
Au 0.666 0.087 0.087
I 0.121 0.454 0.218
I 0.495 0.333 0.630
I 0.817 0.526 0.796
I 0.445 0.615 0.375
I 0.795 0.998 0.313
I 0.433 0.155 0.871
I 0.161 0.929 0.710
I 0.459 0.851 0.146
I 0.169 0.140 0.468
I 0.844 0.346 0.034
I 0.829 0.755 0.544
I 0.205 0.681 0.977
Li has 4 I at 2.76–2.81 Å; In has 4 I at 2.74–2.75 Å; Ag has 4 I at 2.78–2.94 Å; Au has 2 I at 2.57–2.58 Å.
By those neighbours, the Li polyhedra share edges with one another and form isolated groups; no two In share an anion; no two Ag share an anion; no two Au share an anion. All the bonds between cations and anions together form sheets.
Volume 37.78 Å³/atom. Energy +12.8 meV/atom above DFT's lowest, where the learned potential had +9.8 above its own lowest of these.
On the final k-mesh, 4×4×2, the largest force is 0.017 eV/Å.
The gap is 2.34 eV, and the smallest direct one 2.50 eV.
The valence top lies at V, and is 53% I p, 25% Au d, 17% Ag d and 4% Au s. Its inverse masses along x, y and z are 0.72, 0.54 and 0.08 per electron mass.
The conduction bottom lies at Γ, and is 42% In s, 38% I p and 12% I s. Its inverse masses along x, y and z are 1.62, 1.48 and 1.44 per electron mass.
The relaxation and the bands in r²SCAN+rVV10 took 22.21 CPU core-hours.
In our DFT code, on that code's own k-mesh, r²SCAN without rVV10 gives a gap of 2.46 eV and the hybrid with 23.8% exact exchange 3.95 eV. That share is 1/ε∞, with ε∞ = 4.20 from r²SCAN's linear response for this state. Adding the shift gives 3.83 eV.
The r²SCAN and hybrid runs together took 3.39 CPU core-hours.

S79, an ordered state, has 40 atoms in the cell that was calculated.
Its relaxation, from the learned potential's structure, with the volume in Å³/atom, the pressure in GPa, the largest force in eV/Å and the energy in meV/atom above the last step's:
36.281 +0.74 0.231 +2.71
37.011 +0.48 0.234 +1.95
37.163 +0.01 0.050 +0.12
37.161 -0.01 0.078 -0.03
37.307 -0.03 0.031 0.00
Relaxed:
P1; a 6.036, b 7.687, c 35.058, α 94.2, β 90.0, γ 113.0
Li 0.597 0.118 0.962
Li 0.054 0.055 0.469
Li 0.257 0.452 0.295
Li 0.444 0.798 0.123
In 0.476 0.880 0.547
In 0.176 0.277 0.882
In 0.017 0.958 0.042
In 0.145 0.249 0.382
Ag 0.790 0.442 0.798
Ag 0.710 0.579 0.714
Ag 0.927 0.708 0.632
Ag 0.261 0.635 0.210
Au 0.249 0.506 0.754
Au 0.320 0.650 0.674
Au 0.797 0.552 0.249
Au 0.877 0.711 0.171
I 0.195 0.814 0.981
I 0.171 0.907 0.701
I 0.644 0.753 0.787
I 0.067 0.576 0.563
I 0.384 0.188 0.529
I 0.341 0.137 0.819
I 0.842 0.251 0.727
I 0.498 0.421 0.943
I 0.782 0.015 0.609
I 0.771 0.975 0.900
I 0.466 0.402 0.642
I 0.074 0.582 0.865
I 0.651 0.745 0.484
I 0.699 0.957 0.193
I 0.187 0.782 0.285
I 0.615 0.656 0.060
I 0.918 0.261 0.023
I 0.846 0.153 0.318
I 0.376 0.306 0.226
I 0.946 0.352 0.446
I 0.329 0.098 0.104
I 0.241 0.948 0.403
I 0.037 0.476 0.137
I 0.549 0.545 0.362
Li has 4 I at 2.73–2.81 Å; In has 4 I at 2.74–2.75 Å; Ag has 4 I at 2.81–3.00 Å; Au has 2 I at 2.58–2.59 Å.
By those neighbours, no two Li share an anion; no two In share an anion; the Ag polyhedra share edges with one another and form isolated groups; no two Au share an anion. All the bonds between cations and anions together form sheets.

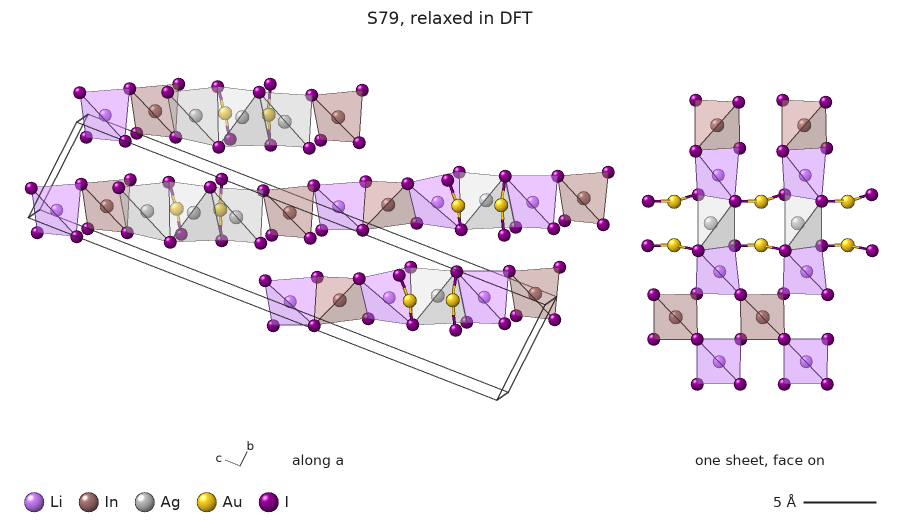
S79, relaxed in DFT, seen along a (left) and as one sheet, face on (right), with its conventional cell outlined. Polyhedra are drawn round Li, In and Ag.

Volume 37.31 Å³/atom. Energy +2.7 meV/atom above DFT's lowest, where the learned potential had +2.6 above its own lowest of these.
On the final k-mesh, 4×4×1, the largest force is 0.037 eV/Å.
The gap is 2.09 eV, and the smallest direct one 2.21 eV.
The valence top lies at k = (0.500, 0.000, 0.000) in the calculated cell's axes, and is 55% I p, 23% Ag d and 18% Au d. Its inverse masses along x, y and z are 0.78, 0.93 and -0.01 per electron mass.
The conduction bottom lies at k = (0.000, 0.000, 0.000) in the calculated cell's axes, and is 45% In s, 37% I p and 11% I s. Its inverse masses along x, y and z are 1.85, 1.12 and 0.67 per electron mass.
The relaxation and the bands in r²SCAN+rVV10 took 258.87 CPU core-hours.
In our DFT code, on that code's own k-mesh, r²SCAN without rVV10 gives a gap of 2.19 eV and the hybrid with 23.2% exact exchange 3.62 eV. That share is 1/ε∞, with ε∞ = 4.31 from r²SCAN's linear response for a separately relaxed structure of the compound. Adding the shift gives 3.53 eV.
The density of states per eV and atom, smeared by 0.1 eV, against the energy in eV from the valence top. An orbital's share counts only what lies in the atoms' spheres. Energies with no states are left out. Columns: total, Ag d, In s, In p, I p, I d, Au d.
-5.6: 0.15 0.00 0.06 0.00 0.04 0.00 0.00
-5.4: 0.64 0.01 0.23 0.00 0.15 0.00 0.01
-5.2: 0.50 0.02 0.08 0.00 0.12 0.00 0.07
-5.0: 0.57 0.02 0.01 0.00 0.15 0.00 0.15
-4.8: 0.14 0.01 0.00 0.00 0.04 0.00 0.04
-4.6: 0.05 0.01 0.00 0.00 0.01 0.00 0.02
-4.4: 0.27 0.04 0.00 0.00 0.05 0.00 0.09
-4.2: 0.58 0.10 0.00 0.00 0.09 0.00 0.19
-4.0: 0.93 0.25 0.00 0.00 0.14 0.00 0.25
-3.8: 1.08 0.33 0.00 0.01 0.16 0.00 0.25
-3.6: 0.99 0.36 0.00 0.01 0.16 0.00 0.15
-3.4: 1.23 0.44 0.00 0.01 0.21 0.00 0.16
-3.2: 1.61 0.56 0.00 0.03 0.30 0.00 0.19
-3.0: 1.44 0.43 0.00 0.04 0.31 0.00 0.16
-2.8: 1.38 0.27 0.00 0.04 0.34 0.00 0.22
-2.6: 1.61 0.27 0.00 0.04 0.38 0.00 0.37
-2.4: 1.63 0.21 0.00 0.03 0.37 0.00 0.48
-2.2: 1.46 0.15 0.00 0.02 0.39 0.00 0.40
-2.0: 1.46 0.13 0.00 0.01 0.48 0.00 0.27
-1.8: 1.38 0.10 0.00 0.01 0.54 0.00 0.15
-1.6: 1.40 0.08 0.00 0.01 0.60 0.00 0.11
-1.4: 1.34 0.06 0.00 0.01 0.61 0.00 0.09
-1.2: 1.43 0.07 0.00 0.00 0.66 0.00 0.09
-1.0: 1.38 0.08 0.00 0.00 0.65 0.00 0.09
-0.8: 1.24 0.07 0.00 0.00 0.60 0.00 0.08
-0.6: 0.88 0.07 0.00 0.00 0.38 0.00 0.10
-0.4: 0.59 0.07 0.00 0.00 0.23 0.00 0.09
-0.2: 0.54 0.08 0.00 0.00 0.21 0.00 0.07
0.0: 0.10 0.02 0.00 0.00 0.04 0.00 0.01
2.0: 0.02 0.00 0.01 0.00 0.00 0.00 0.00
2.2: 0.20 0.00 0.07 0.00 0.06 0.00 0.00
2.4: 0.54 0.00 0.20 0.00 0.17 0.01 0.00
2.6: 0.23 0.00 0.09 0.00 0.07 0.01 0.00
2.8: 0.08 0.00 0.00 0.00 0.02 0.00 0.01
3.0: 0.30 0.01 0.00 0.00 0.07 0.01 0.03
3.2: 0.20 0.00 0.00 0.00 0.04 0.01 0.02
3.4: 0.23 0.00 0.00 0.00 0.04 0.01 0.01
3.6: 0.34 0.01 0.00 0.00 0.06 0.01 0.02
3.8: 0.20 0.00 0.00 0.00 0.03 0.01 0.01
4.0: 0.36 0.00 0.00 0.01 0.05 0.02 0.01
4.2: 0.35 0.00 0.00 0.02 0.04 0.02 0.00
4.4: 0.48 0.00 0.00 0.04 0.04 0.02 0.00
4.6: 0.63 0.00 0.00 0.06 0.06 0.03 0.00
4.8: 0.86 0.00 0.00 0.11 0.08 0.05 0.00
5.0: 0.84 0.00 0.00 0.11 0.08 0.05 0.00
5.2: 0.71 0.00 0.00 0.08 0.07 0.04 0.00
5.4: 0.54 0.00 0.00 0.06 0.06 0.03 0.00
5.6: 0.32 0.00 0.00 0.03 0.03 0.02 0.00
5.8: 0.26 0.00 0.00 0.01 0.02 0.01 0.00
6.0: 0.33 0.00 0.00 0.01 0.02 0.02 0.00
6.2: 0.54 0.00 0.00 0.01 0.03 0.04 0.00
6.4: 0.72 0.00 0.00 0.02 0.04 0.06 0.00

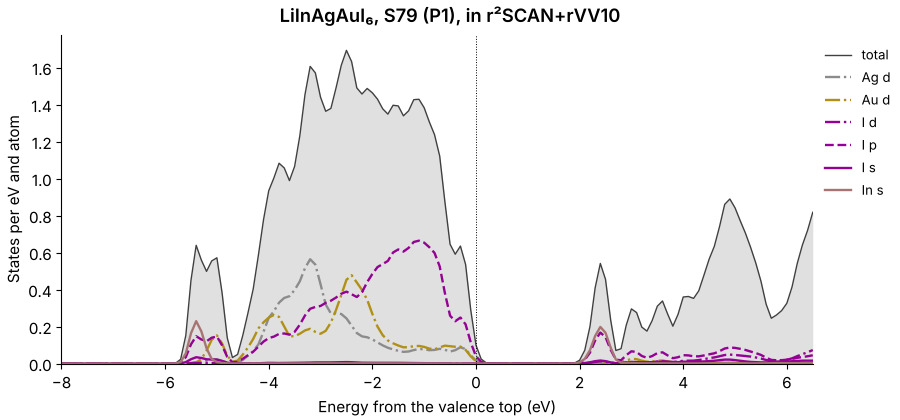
Density of states of S79, smeared by 0.1 eV. The gap on the k-mesh is 2.09 eV. The valence top has most weight on I p, and the conduction bottom on In s. No bands along a path were calculated for this cell of 40 atoms.

S9, one ordering of polymorph F1, has 20 atoms in the cell that was calculated.
Its relaxation, from the learned potential's structure, with the volume in Å³/atom, the pressure in GPa, the largest force in eV/Å and the energy in meV/atom above the last step's:
36.248 +0.72 0.243 +2.95
36.978 +0.48 0.256 +1.98
37.353 +0.01 0.080 +0.30
37.322 -0.11 0.075 +0.19
37.339 0.00 0.029 +0.02
37.377 +0.02 0.058 +0.03
37.459 -0.05 0.013 0.00
Relaxed:
P1; a 6.088, b 7.805, c 17.285, α 82.7, β 80.3, γ 68.1
Li 0.416 0.821 0.825
Li 0.724 0.495 0.499
In 0.069 0.654 0.662
In 0.380 0.334 0.337
Ag 0.027 0.160 0.167
Ag 0.176 0.012 0.007
Au 0.672 0.095 0.079
Au 0.827 0.922 0.923
I 0.827 0.517 0.788
I 0.466 0.633 0.374
I 0.136 0.469 0.210
I 0.479 0.358 0.625
I 0.140 0.957 0.703
I 0.472 0.858 0.137
I 0.791 0.033 0.304
I 0.442 0.144 0.869
I 0.805 0.796 0.539
I 0.215 0.661 0.958
I 0.137 0.195 0.462
I 0.809 0.373 0.032
Li has 4 I at 2.75–2.79 Å; In has 4 I at 2.74–2.75 Å; Ag has 4 I at 2.83–2.97 Å; Au has 2 I at 2.58–2.59 Å.
By those neighbours, no two Li share an anion; no two In share an anion; the Ag polyhedra share edges with one another and form isolated groups; no two Au share an anion. All the bonds between cations and anions together form sheets.

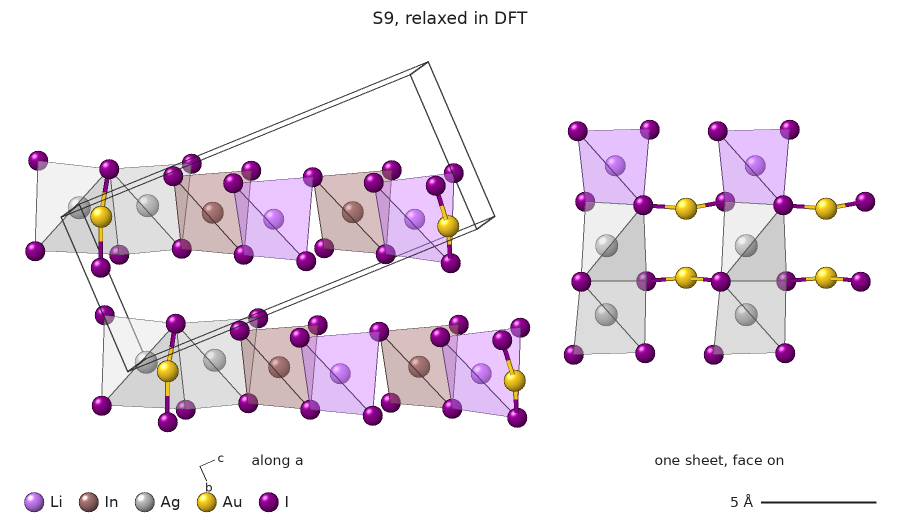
S9, relaxed in DFT, seen along a (left) and as one sheet, face on (right), with its conventional cell outlined. Polyhedra are drawn round Li, In and Ag.

Volume 37.46 Å³/atom. Energy +1.4 meV/atom above DFT's lowest, where the learned potential had +0.8 above its own lowest of these.
On the final k-mesh, 4×3×2, the largest force is 0.015 eV/Å.
The gap is 2.10 eV, and the smallest direct one 2.27 eV.
The valence top lies at U, and is 53% I p, 22% Au d, 20% Ag d and 4% Au s. Its inverse masses along x, y and z are 0.63, 0.38 and 0.13 per electron mass.
The conduction bottom lies at Γ, and is 44% In s, 36% I p, 11% I s and 3% Au d. Its inverse masses along x, y and z are 2.12, 1.31 and 1.88 per electron mass.
The relaxation and the bands in r²SCAN+rVV10 took 21.92 CPU core-hours.
In our DFT code, on that code's own k-mesh, r²SCAN without rVV10 gives a gap of 2.18 eV and the hybrid with 23.5% exact exchange 3.63 eV. That share is 1/ε∞, with ε∞ = 4.25 from r²SCAN's linear response for a separately relaxed structure of the compound. Adding the shift gives 3.55 eV.
The r²SCAN and hybrid runs together took 1.15 CPU core-hours.
The bands nearest the valence top, in eV from it:
Γ: -0.57 -0.47 -0.29 -0.20 2.10 2.61 3.04 3.58
X: -0.63 -0.48 -0.32 -0.20 2.24 2.48 3.05 3.64
Y: -0.67 -0.52 -0.34 -0.28 2.28 2.56 2.90 3.38
Z: -0.51 -0.38 -0.30 -0.01 2.26 2.60 3.22 3.56
R: -0.49 -0.29 -0.19 -0.03 2.25 2.61 3.16 3.77
T: -0.50 -0.29 -0.20 -0.03 2.31 2.56 3.17 3.79
U: -0.47 -0.39 -0.30 0.00 2.30 2.58 3.23 3.56
V: -0.65 -0.49 -0.35 -0.30 2.26 2.58 2.86 3.36
0.5 of the way from Γ to X: -0.59 -0.47 -0.31 -0.20 2.16 2.56 3.05 3.61
0.5 of the way from Y to Γ: -0.63 -0.49 -0.39 -0.18 2.24 2.59 3.01 3.50
0.5 of the way from Γ to Z: -0.60 -0.41 -0.31 -0.12 2.42 2.45 3.10 3.61
0.5 of the way from R to Γ: -0.58 -0.35 -0.25 -0.08 2.42 2.45 3.04 3.79
0.5 of the way from Γ to T: -0.56 -0.36 -0.25 -0.08 2.42 2.46 3.04 3.78
0.5 of the way from U to Γ: -0.59 -0.42 -0.32 -0.12 2.42 2.47 3.11 3.61
0.5 of the way from Γ to V: -0.62 -0.51 -0.39 -0.19 2.27 2.54 3.02 3.50
The density of states per eV and atom, smeared by 0.1 eV, against the energy in eV from the valence top. An orbital's share counts only what lies in the atoms' spheres. Energies with no states are left out. Columns: total, Ag d, In s, In p, I p, I d, Au d.
-5.6: 0.05 0.00 0.02 0.00 0.01 0.00 0.00
-5.4: 0.62 0.00 0.22 0.00 0.14 0.00 0.00
-5.2: 0.53 0.01 0.12 0.00 0.13 0.00 0.05
-5.0: 0.45 0.02 0.01 0.00 0.12 0.00 0.11
-4.8: 0.32 0.01 0.00 0.00 0.08 0.00 0.09
-4.6: 0.03 0.00 0.00 0.00 0.01 0.00 0.01
-4.4: 0.23 0.04 0.00 0.00 0.04 0.00 0.07
-4.2: 0.42 0.08 0.00 0.00 0.07 0.00 0.13
-4.0: 0.74 0.18 0.00 0.00 0.11 0.00 0.20
-3.8: 1.04 0.31 0.00 0.00 0.15 0.00 0.25
-3.6: 1.08 0.37 0.00 0.01 0.16 0.00 0.21
-3.4: 1.19 0.46 0.00 0.01 0.19 0.00 0.17
-3.2: 1.47 0.49 0.00 0.02 0.28 0.00 0.18
-3.0: 1.60 0.47 0.00 0.04 0.34 0.00 0.21
-2.8: 1.47 0.33 0.00 0.05 0.36 0.00 0.21
-2.6: 1.44 0.25 0.00 0.04 0.36 0.00 0.29
-2.4: 1.48 0.21 0.00 0.03 0.36 0.00 0.36
-2.2: 1.44 0.16 0.00 0.01 0.33 0.00 0.46
-2.0: 1.48 0.14 0.00 0.01 0.44 0.00 0.34
-1.8: 1.64 0.12 0.00 0.02 0.63 0.00 0.20
-1.6: 1.50 0.10 0.00 0.01 0.62 0.00 0.13
-1.4: 1.32 0.07 0.00 0.01 0.59 0.00 0.09
-1.2: 1.27 0.07 0.00 0.00 0.58 0.00 0.09
-1.0: 1.39 0.08 0.00 0.00 0.65 0.00 0.10
-0.8: 1.34 0.09 0.00 0.00 0.63 0.00 0.09
-0.6: 0.93 0.08 0.00 0.00 0.42 0.00 0.08
-0.4: 0.69 0.07 0.00 0.00 0.26 0.00 0.11
-0.2: 0.61 0.08 0.00 0.00 0.24 0.00 0.10
0.0: 0.21 0.03 0.00 0.00 0.08 0.00 0.03
0.2: 0.01 0.00 0.00 0.00 0.00 0.00 0.00
2.0: 0.01 0.00 0.00 0.00 0.00 0.00 0.00
2.2: 0.17 0.00 0.06 0.00 0.05 0.00 0.00
2.4: 0.51 0.00 0.19 0.00 0.16 0.01 0.00
2.6: 0.29 0.00 0.11 0.00 0.09 0.01 0.00
2.8: 0.04 0.00 0.01 0.00 0.01 0.00 0.00
3.0: 0.22 0.01 0.00 0.00 0.05 0.01 0.02
3.2: 0.24 0.01 0.00 0.00 0.06 0.01 0.02
3.4: 0.16 0.00 0.00 0.00 0.03 0.01 0.01
3.6: 0.25 0.00 0.00 0.00 0.04 0.01 0.01
3.8: 0.35 0.00 0.00 0.00 0.05 0.01 0.01
4.0: 0.29 0.00 0.00 0.01 0.04 0.01 0.01
4.2: 0.33 0.00 0.00 0.02 0.03 0.02 0.00
4.4: 0.52 0.00 0.00 0.03 0.06 0.03 0.01
4.6: 0.54 0.00 0.00 0.05 0.05 0.03 0.00
4.8: 0.88 0.00 0.00 0.12 0.08 0.05 0.00
5.0: 0.87 0.00 0.00 0.12 0.09 0.05 0.00
5.2: 0.71 0.01 0.00 0.08 0.07 0.04 0.00
5.4: 0.66 0.01 0.00 0.06 0.07 0.04 0.00
5.6: 0.34 0.00 0.00 0.03 0.04 0.02 0.00
5.8: 0.29 0.00 0.00 0.01 0.02 0.02 0.00
6.0: 0.22 0.00 0.00 0.00 0.01 0.01 0.00

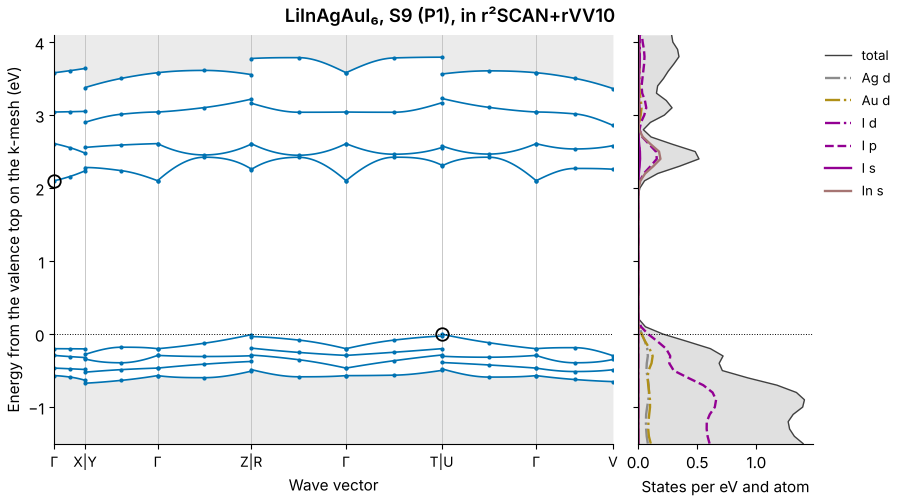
Bands and density of states of S9, in its cell of 20 atoms. The gap is 2.10 eV and indirect. The valence top lies at U with most weight on I p, and the conduction bottom at Γ with most on In s. Dots are calculated levels and lines join them in order of energy; only 8 bands round the valence top were kept, and any others lie in the grey areas. Rings mark the band edges.

S96, an ordered state, has 40 atoms in the cell that was calculated.
Its relaxation, from the learned potential's structure, with the volume in Å³/atom, the pressure in GPa, the largest force in eV/Å and the energy in meV/atom above the last step's:
36.379 +0.74 0.256 +2.96
37.111 +0.50 0.257 +2.07
37.331 +0.07 0.063 +0.30
37.321 -0.07 0.068 +0.24
37.339 -0.02 0.043 +0.07
37.376 +0.01 0.049 +0.05
37.373 0.00 0.020 0.00
Relaxed:
P1; a 5.939, b 7.782, c 34.937, α 94.3, β 90.1, γ 111.7
Li 0.576 0.096 0.962
Li 0.736 0.413 0.799
Li 0.061 0.113 0.454
Li 0.231 0.449 0.295
In 0.955 0.918 0.542
In 0.156 0.256 0.881
In 0.999 0.938 0.042
In 0.654 0.283 0.377
Ag 0.726 0.580 0.709
Ag 0.903 0.708 0.634
Ag 0.347 0.628 0.205
Ag 0.438 0.770 0.127
Au 0.268 0.502 0.751
Au 0.316 0.648 0.673
Au 0.772 0.546 0.247
Au 0.838 0.705 0.170
I 0.180 0.796 0.981
I 0.185 0.915 0.700
I 0.663 0.736 0.784
I 0.073 0.623 0.560
I 0.351 0.213 0.521
I 0.331 0.117 0.819
I 0.845 0.262 0.730
I 0.479 0.399 0.942
I 0.755 0.014 0.607
I 0.758 0.958 0.900
I 0.452 0.399 0.638
I 0.054 0.555 0.862
I 0.659 0.819 0.477
I 0.724 0.985 0.193
I 0.183 0.775 0.276
I 0.601 0.637 0.059
I 0.894 0.238 0.024
I 0.839 0.146 0.315
I 0.360 0.285 0.229
I 0.967 0.419 0.439
I 0.308 0.077 0.105
I 0.261 0.980 0.394
I 0.001 0.461 0.140
I 0.557 0.584 0.357
Li has 4 I at 2.73–2.81 Å; In has 4 I at 2.74–2.75 Å; Ag has 4 I at 2.83–3.04 Å; Au has 2 I at 2.58–2.59 Å.
By those neighbours, no two Li share an anion; no two In share an anion; the Ag polyhedra share edges with one another and form isolated groups; no two Au share an anion. All the bonds between cations and anions together form sheets.

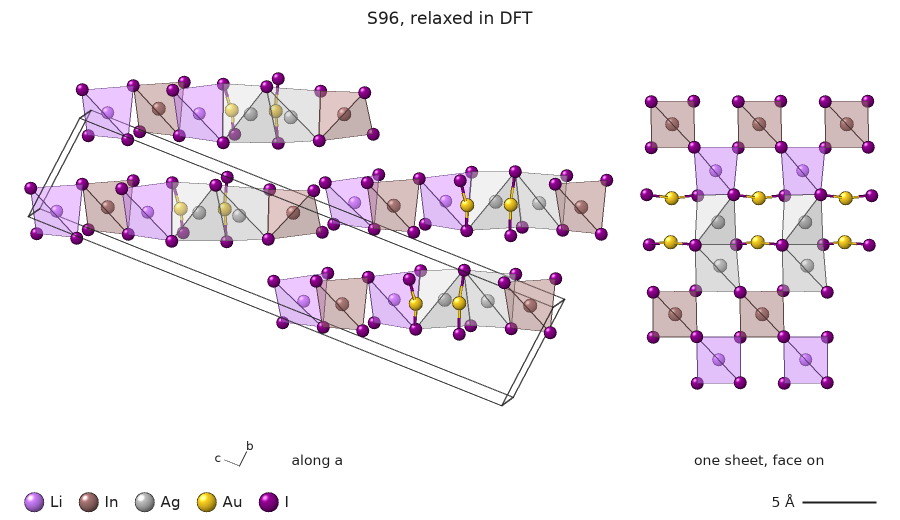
S96, relaxed in DFT, seen along a (left) and as one sheet, face on (right), with its conventional cell outlined. Polyhedra are drawn round Li, In and Ag.

Volume 37.37 Å³/atom. Energy +3.0 meV/atom above DFT's lowest, where the learned potential had +3.3 above its own lowest of these.
On the final k-mesh, 4×3×1, the largest force is 0.018 eV/Å.
The gap is 2.11 eV, and the smallest direct one 2.23 eV.
The valence top lies at k = (0.500, 0.000, 0.000) in the calculated cell's axes, and is 55% I p, 21% Ag d, 20% Au d and 3% Au s. Its inverse masses along x, y and z are 0.78, 0.66 and -0.01 per electron mass.
The conduction bottom lies at k = (0.000, 0.000, 0.000) in the calculated cell's axes, and is 45% In s, 37% I p and 10% I s. Its inverse masses along x, y and z are 1.83, 1.14 and 0.59 per electron mass.
The relaxation and the bands in r²SCAN+rVV10 took 169.05 CPU core-hours.
In our DFT code, on that code's own k-mesh, r²SCAN without rVV10 gives a gap of 2.22 eV and the hybrid with 23.2% exact exchange 3.65 eV. That share is 1/ε∞, with ε∞ = 4.31 from r²SCAN's linear response for a separately relaxed structure of the compound. Adding the shift gives 3.54 eV.
The density of states per eV and atom, smeared by 0.1 eV, against the energy in eV from the valence top. An orbital's share counts only what lies in the atoms' spheres. Energies with no states are left out. Columns: total, Ag d, In s, In p, I p, I d, Au d.
-5.6: 0.08 0.00 0.03 0.00 0.02 0.00 0.00
-5.4: 0.61 0.00 0.22 0.00 0.14 0.00 0.01
-5.2: 0.61 0.02 0.12 0.00 0.15 0.00 0.07
-5.0: 0.49 0.02 0.01 0.00 0.13 0.00 0.13
-4.8: 0.19 0.01 0.00 0.00 0.05 0.00 0.06
-4.6: 0.05 0.01 0.00 0.00 0.01 0.00 0.02
-4.4: 0.39 0.06 0.00 0.00 0.06 0.00 0.13
-4.2: 0.49 0.11 0.00 0.00 0.07 0.00 0.14
-4.0: 0.95 0.27 0.00 0.00 0.14 0.00 0.24
-3.8: 0.92 0.27 0.00 0.00 0.12 0.00 0.24
-3.6: 0.98 0.34 0.00 0.01 0.14 0.00 0.19
-3.4: 1.20 0.43 0.00 0.01 0.20 0.00 0.18
-3.2: 1.50 0.50 0.00 0.03 0.28 0.00 0.19
-3.0: 1.57 0.49 0.00 0.04 0.33 0.00 0.18
-2.8: 1.54 0.33 0.00 0.05 0.37 0.00 0.24
-2.6: 1.54 0.26 0.00 0.04 0.37 0.00 0.34
-2.4: 1.51 0.19 0.00 0.03 0.36 0.00 0.41
-2.2: 1.40 0.14 0.00 0.02 0.35 0.00 0.41
-2.0: 1.44 0.13 0.00 0.01 0.48 0.00 0.26
-1.8: 1.43 0.11 0.00 0.01 0.56 0.00 0.16
-1.6: 1.39 0.08 0.00 0.01 0.60 0.00 0.11
-1.4: 1.40 0.07 0.00 0.01 0.63 0.00 0.09
-1.2: 1.36 0.07 0.00 0.00 0.63 0.00 0.09
-1.0: 1.38 0.07 0.00 0.00 0.65 0.00 0.10
-0.8: 1.27 0.08 0.00 0.00 0.60 0.00 0.09
-0.6: 0.93 0.08 0.00 0.00 0.42 0.00 0.08
-0.4: 0.69 0.08 0.00 0.00 0.27 0.00 0.11
-0.2: 0.53 0.07 0.00 0.00 0.21 0.00 0.07
0.0: 0.13 0.02 0.00 0.00 0.05 0.00 0.02
2.0: 0.01 0.00 0.00 0.00 0.00 0.00 0.00
2.2: 0.15 0.00 0.05 0.00 0.04 0.00 0.00
2.4: 0.53 0.00 0.19 0.00 0.16 0.01 0.00
2.6: 0.30 0.00 0.11 0.00 0.10 0.01 0.00
2.8: 0.06 0.00 0.01 0.00 0.01 0.00 0.00
3.0: 0.28 0.01 0.00 0.00 0.06 0.01 0.02
3.2: 0.23 0.00 0.00 0.00 0.05 0.01 0.02
3.4: 0.31 0.01 0.00 0.00 0.06 0.01 0.02
3.6: 0.22 0.00 0.00 0.00 0.04 0.01 0.01
3.8: 0.31 0.00 0.00 0.00 0.05 0.01 0.01
4.0: 0.22 0.00 0.00 0.01 0.03 0.01 0.01
4.2: 0.35 0.00 0.00 0.02 0.03 0.02 0.00
4.4: 0.51 0.00 0.00 0.03 0.05 0.02 0.01
4.6: 0.64 0.00 0.00 0.06 0.06 0.03 0.00
4.8: 0.85 0.00 0.00 0.11 0.08 0.05 0.00
5.0: 0.77 0.00 0.00 0.11 0.08 0.04 0.00
5.2: 0.69 0.00 0.00 0.08 0.07 0.04 0.00
5.4: 0.64 0.00 0.00 0.07 0.06 0.04 0.00
5.6: 0.33 0.00 0.00 0.03 0.03 0.02 0.00
5.8: 0.24 0.00 0.00 0.00 0.02 0.01 0.00
6.0: 0.28 0.00 0.00 0.00 0.02 0.02 0.00
6.2: 0.50 0.00 0.00 0.01 0.03 0.04 0.00
6.4: 0.68 0.00 0.00 0.02 0.04 0.06 0.00
6.6: 0.86 0.00 0.00 0.03 0.04 0.08 0.01

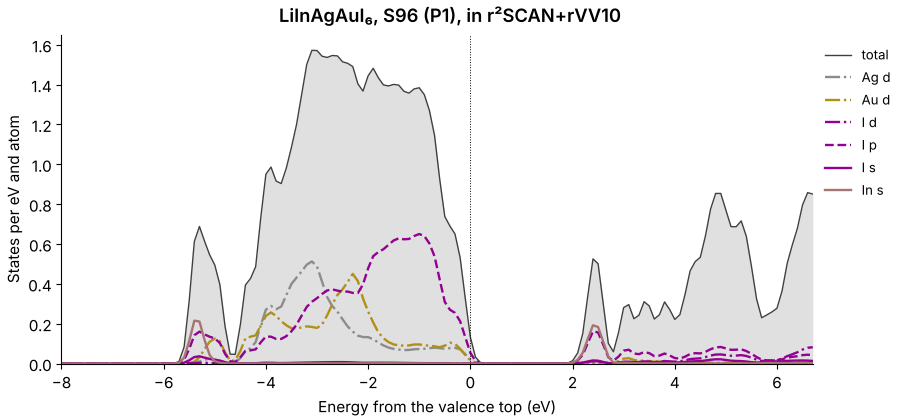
Density of states of S96, smeared by 0.1 eV. The gap on the k-mesh is 2.11 eV. The valence top has most weight on I p, and the conduction bottom on In s. No bands along a path were calculated for this cell of 40 atoms.

S97, an ordered state, has 60 atoms in the cell that was calculated.
Its relaxation, from the learned potential's structure, with the volume in Å³/atom, the pressure in GPa, the largest force in eV/Å and the energy in meV/atom above the last step's:
36.420 +0.75 0.259 +4.40
37.153 +0.47 0.263 +3.47
37.311 +0.17 0.072 +1.85
37.321 +0.01 0.054 +1.62
37.463 -0.01 0.079 +1.51
37.593 -0.05 0.058 +1.53
37.503 -0.03 0.051 +1.45
37.361 +0.01 0.033 +1.47
37.229 +0.04 0.084 +1.66
37.025 +0.08 0.264 +2.77
37.186 +0.04 0.102 +2.01
37.307 +0.02 0.108 +1.70
37.385 -0.01 0.080 +1.65
37.359 -0.01 0.067 +1.53
37.215 0.00 0.060 +1.56
37.145 +0.05 0.139 +1.60
37.280 +0.02 0.066 +1.41
37.340 -0.04 0.092 +1.21
37.332 -0.06 0.137 +1.00
37.316 -0.05 0.158 +1.35
37.234 +0.01 0.077 +0.91
37.231 -0.02 0.075 +0.76
37.172 -0.01 0.086 +0.68
37.182 +0.01 0.084 +0.45
37.219 0.00 0.105 +0.28
37.168 0.00 0.069 +0.17
37.168 -0.01 0.070 +0.17
37.916 -0.21 0.071 +0.57
37.222 -0.01 0.034 0.00
Relaxed:
P1; a 5.990, b 19.326, c 21.641, α 115.8, β 97.1, γ 90.5
Li 0.504 0.073 0.003
Li 0.519 0.400 0.999
Li 0.834 0.078 0.673
Li 0.839 0.400 0.663
Li 0.167 0.059 0.337
Li 0.147 0.412 0.333
In 0.994 0.912 0.007
In 0.009 0.236 0.002
In 0.330 0.914 0.674
In 0.336 0.238 0.668
In 0.663 0.906 0.338
In 0.160 0.234 0.332
Ag 0.469 0.580 0.997
Ag 0.463 0.739 0.004
Ag 0.916 0.581 0.661
Ag 0.789 0.739 0.672
Ag 0.258 0.585 0.333
Ag 0.135 0.738 0.342
Au 0.030 0.498 0.000
Au 0.033 0.652 0.994
Au 0.325 0.496 0.658
Au 0.354 0.655 0.663
Au 0.673 0.503 0.335
Au 0.697 0.658 0.336
I 0.126 0.039 0.761
I 0.231 0.606 0.885
I 0.682 0.444 0.905
I 0.285 0.875 0.095
I 0.865 0.941 0.247
I 0.801 0.360 0.088
I 0.358 0.532 0.100
I 0.709 0.114 0.915
I 0.378 0.780 0.251
I 0.627 0.204 0.758
I 0.796 0.707 0.095
I 0.209 0.277 0.914
I 0.469 0.032 0.427
I 0.578 0.602 0.559
I 0.996 0.426 0.560
I 0.627 0.880 0.762
I 0.206 0.949 0.918
I 0.133 0.365 0.754
I 0.676 0.538 0.752
I 0.040 0.115 0.583
I 0.711 0.786 0.919
I 0.953 0.188 0.416
I 0.140 0.723 0.769
I 0.540 0.275 0.579
I 0.785 0.036 0.093
I 0.913 0.601 0.230
I 0.353 0.431 0.234
I 0.967 0.878 0.429
I 0.542 0.952 0.586
I 0.450 0.361 0.412
I 0.021 0.550 0.430
I 0.374 0.108 0.252
I 0.048 0.788 0.587
I 0.296 0.197 0.090
I 0.484 0.727 0.442
I 0.862 0.279 0.253
Li has 4 I at 2.72–2.81 Å; In has 4 I at 2.74–2.75 Å; Ag has 4 I at 2.82–2.98 Å; Au has 2 I at 2.58–2.59 Å.
By those neighbours, no two Li share an anion; no two In share an anion; the Ag polyhedra share edges with one another and form isolated groups; no two Au share an anion. All the bonds between cations and anions together form sheets.

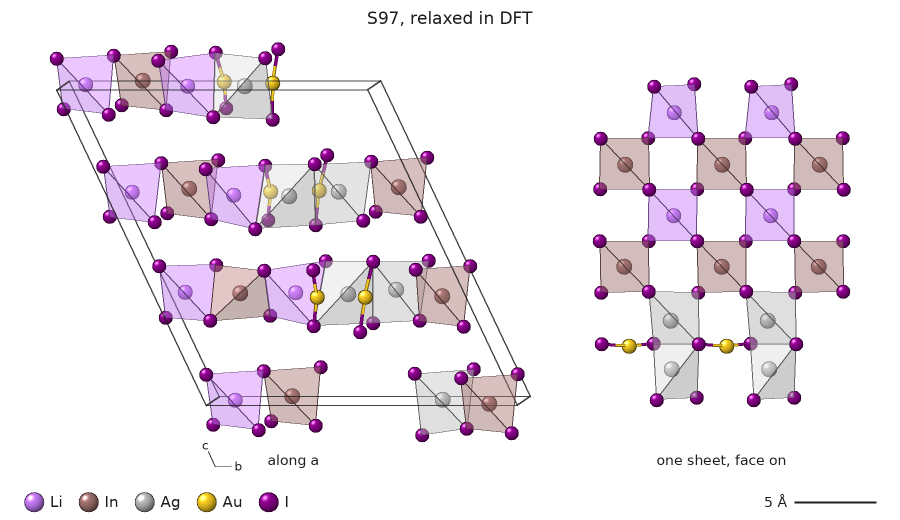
S97, relaxed in DFT, seen along a (left) and as one sheet, face on (right), with its conventional cell outlined. Polyhedra are drawn round Li, In and Ag.

Volume 37.22 Å³/atom. Energy +2.0 meV/atom above DFT's lowest, where the learned potential had +3.4 above its own lowest of these.
On the final k-mesh, 4×2×2, the largest force is 0.024 eV/Å.
The gap is 2.07 eV, and the smallest direct one 2.23 eV.
The valence top lies at k = (0.500, 0.000, 0.500) in the calculated cell's axes, and is 55% I p, 21% Ag d, 20% Au d and 3% Au s. Its inverse masses along x, y and z are 0.80, 0.14 and 0.42 per electron mass.
The conduction bottom lies at k = (0.000, 0.000, 0.000) in the calculated cell's axes, and is 45% In s, 36% I p and 10% I s. Its inverse masses along x, y and z are 2.02, 1.68 and 1.34 per electron mass.
The relaxation and the bands in r²SCAN+rVV10 took 24993 s on 60 CPU cores (Intel(R) Xeon(R) Processor), not counting earlier runs of it.
In our DFT code, on that code's own k-mesh, r²SCAN without rVV10 gives a gap of 2.19 eV and the hybrid with 23.2% exact exchange 3.62 eV. That share is 1/ε∞, with ε∞ = 4.31 from r²SCAN's linear response for a separately relaxed structure of the compound. Adding the shift gives 3.51 eV.
The density of states per eV and atom, smeared by 0.1 eV, against the energy in eV from the valence top. An orbital's share counts only what lies in the atoms' spheres. Energies with no states are left out. Columns: total, Ag d, In s, In p, I p, I d, Au d.
-5.6: 0.10 0.00 0.04 0.00 0.02 0.00 0.00
-5.4: 0.68 0.01 0.24 0.00 0.16 0.00 0.01
-5.2: 0.59 0.02 0.09 0.00 0.14 0.00 0.09
-5.0: 0.45 0.02 0.01 0.00 0.12 0.00 0.12
-4.8: 0.17 0.01 0.00 0.00 0.04 0.00 0.05
-4.6: 0.06 0.01 0.00 0.00 0.01 0.00 0.02
-4.4: 0.41 0.07 0.00 0.00 0.07 0.00 0.13
-4.2: 0.52 0.12 0.00 0.00 0.08 0.00 0.15
-4.0: 0.94 0.27 0.00 0.00 0.13 0.00 0.24
-3.8: 1.01 0.30 0.00 0.00 0.14 0.00 0.25
-3.6: 0.95 0.32 0.00 0.01 0.14 0.00 0.19
-3.4: 1.24 0.46 0.00 0.01 0.20 0.00 0.17
-3.2: 1.60 0.57 0.00 0.03 0.29 0.00 0.19
-3.0: 1.39 0.39 0.00 0.04 0.31 0.00 0.17
-2.8: 1.44 0.28 0.00 0.04 0.36 0.00 0.24
-2.6: 1.63 0.27 0.00 0.04 0.39 0.00 0.36
-2.4: 1.56 0.20 0.00 0.03 0.37 0.00 0.42
-2.2: 1.42 0.14 0.00 0.02 0.37 0.00 0.40
-2.0: 1.45 0.13 0.00 0.01 0.48 0.00 0.27
-1.8: 1.40 0.10 0.00 0.01 0.55 0.00 0.15
-1.6: 1.40 0.08 0.00 0.01 0.60 0.00 0.11
-1.4: 1.36 0.07 0.00 0.01 0.61 0.00 0.09
-1.2: 1.39 0.07 0.00 0.00 0.64 0.00 0.09
-1.0: 1.35 0.07 0.00 0.00 0.64 0.00 0.09
-0.8: 1.28 0.08 0.00 0.00 0.61 0.00 0.09
-0.6: 0.91 0.08 0.00 0.00 0.41 0.00 0.08
-0.4: 0.67 0.08 0.00 0.00 0.26 0.00 0.11
-0.2: 0.51 0.07 0.00 0.00 0.20 0.00 0.07
0.0: 0.12 0.02 0.00 0.00 0.05 0.00 0.02
2.0: 0.02 0.00 0.01 0.00 0.00 0.00 0.00
2.2: 0.20 0.00 0.07 0.00 0.06 0.00 0.00
2.4: 0.52 0.00 0.19 0.00 0.16 0.01 0.00
2.6: 0.25 0.00 0.09 0.00 0.08 0.01 0.00
2.8: 0.11 0.00 0.01 0.00 0.02 0.00 0.01
3.0: 0.31 0.01 0.00 0.00 0.07 0.01 0.03
3.2: 0.16 0.00 0.00 0.00 0.03 0.00 0.01
3.4: 0.30 0.01 0.00 0.00 0.06 0.01 0.02
3.6: 0.23 0.00 0.00 0.00 0.04 0.01 0.01
3.8: 0.30 0.00 0.00 0.00 0.05 0.01 0.01
4.0: 0.25 0.00 0.00 0.01 0.03 0.01 0.01
4.2: 0.35 0.00 0.00 0.02 0.03 0.02 0.00
4.4: 0.47 0.00 0.00 0.03 0.05 0.02 0.01
4.6: 0.67 0.00 0.00 0.07 0.06 0.04 0.00
4.8: 0.85 0.00 0.00 0.11 0.08 0.05 0.00
5.0: 0.77 0.00 0.00 0.10 0.08 0.04 0.00
5.2: 0.73 0.01 0.00 0.08 0.07 0.04 0.00
5.4: 0.57 0.00 0.00 0.06 0.06 0.03 0.00
5.6: 0.34 0.00 0.00 0.03 0.03 0.02 0.00
5.8: 0.24 0.00 0.00 0.01 0.02 0.01 0.00
6.0: 0.32 0.00 0.00 0.00 0.02 0.02 0.00
6.2: 0.52 0.00 0.00 0.01 0.03 0.04 0.00
6.4: 0.71 0.00 0.00 0.02 0.04 0.06 0.00

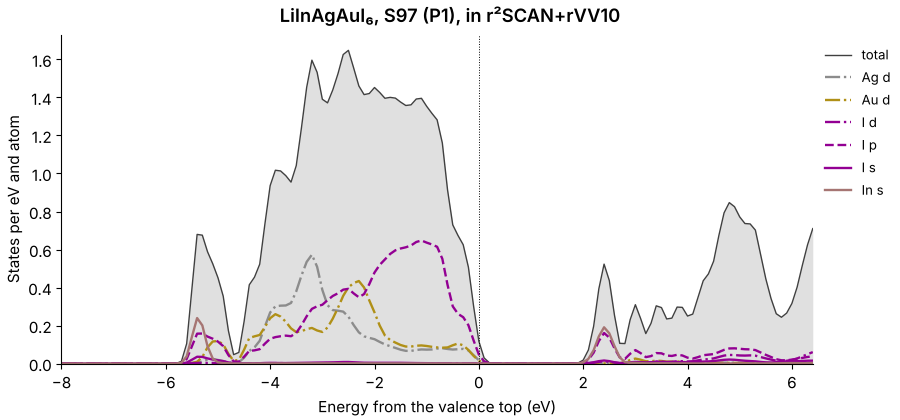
Density of states of S97, smeared by 0.1 eV. The gap on the k-mesh is 2.07 eV. The valence top has most weight on I p, and the conduction bottom on In s. No bands along a path were calculated for this cell of 60 atoms.
